# The electronic structure of K2CrPdO5, state by state

The nominal charges in K2CrPdO5 are K +1, Cr +6, Pd +2 and O -2. A search with a learned interatomic potential found its low states, of which a few were chosen to stand for the rest. The states were relaxed in DFT (VASP 6.6.1, r²SCAN+rVV10, PAW, a cutoff of 600 eV, no spin-orbit coupling and no U), keeping their symmetry. They were picked by the potential's energies, as the lowest states of the close polymorphs and of some unlike ones, so some low states are left out. The relaxations used a coarser k-mesh than the final energies and bands. Spins started parallel, so other magnetic orders weren't tried here. A structure is given by its space group, its conventional cell in Å and degrees, and one atom of each site, with its Wyckoff position and fractional coordinates. Wave vectors and meshes refer to the primitive cell that was calculated, which isn't always the one printed. An atom's neighbours are those within 1.2 times the distance of its nearest, with each distance scaled by the two atoms' covalent radii, and any within the sum of those radii.

S1, an ordered state, has 36 atoms in the cell that was calculated.
Its relaxation, from the learned potential's structure, with the volume in Å³/atom, the pressure in GPa, the largest force in eV/Å and the energy in meV/atom above the last step's:
16.994 -0.74 0.343 +1.01
16.656 -0.31 0.354 +0.80
16.677 +0.15 0.034 +0.03
16.761 -0.07 0.034 0.00
Relaxed:
P21; a 8.398, b 5.570, c 13.113, α 90.0, β 100.3, γ 90.0
K 2a 0.858 0.328 0.491
K 2a 0.632 0.784 0.648
K 2a 0.790 0.331 0.190
K 2a 0.173 0.289 0.058
Cr 2a 0.082 0.764 0.226
Cr 2a 0.363 0.346 0.604
Pd 2a 0.500 0.003 0.006
Pd 2a 0.461 0.711 0.177
O 2a 0.003 0.159 0.681
O 2a 0.276 0.674 0.251
O 2a 0.004 0.144 0.884
O 2a 0.615 0.620 0.309
O 2a 0.664 0.100 0.339
O 2a 0.206 0.299 0.511
O 2a 0.475 0.867 0.447
O 2a 0.366 0.244 0.909
O 2a 0.335 0.751 0.031
O 2a 0.075 0.058 0.221
K has 5 to 7 O at 2.59–3.05 Å; Cr has 4 O at 1.63–1.68 Å; Pd has 4 O at 1.99–2.07 Å.
By those neighbours, the K polyhedra share corners and edges with one another and form a three-dimensional network; no two Cr share an anion; the Pd polyhedra share edges with one another and form chains. All the bonds between cations and anions together form a three-dimensional network.

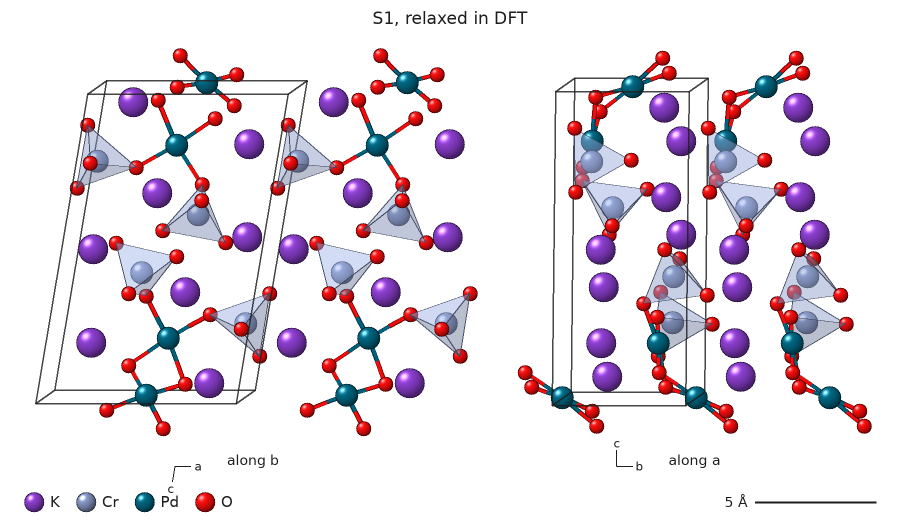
S1, relaxed in DFT, seen along b (left) and along a (right), with its conventional cell outlined. Polyhedra are drawn round Cr, and the bonds of K are left out.

Volume 16.76 Å³/atom. Energy +10.2 meV/atom above DFT's lowest, where the learned potential had 0.0 above its own lowest of these.
On the final k-mesh, 4×3×2, the largest force is 0.034 eV/Å.
The gap is 0.76 eV, and the smallest direct one 0.77 eV.
The valence top lies at k = (0.000, 0.000, 0.000) in the calculated cell's axes, and is 82% Pd d and 16% O p. Its inverse masses along x, y and z are 0.00, 1.77 and 0.01 per electron mass.
The conduction bottom lies at k = (0.250, 0.333, 0.000) in the calculated cell's axes, and is 49% Cr d, 26% O p and 20% Pd d. Its inverse masses along x, y and z are 0.15, 0.04 and 0.13 per electron mass.
The relaxation and the bands in r²SCAN+rVV10 took 4438 s on 16 CPU cores (AMD EPYC).
In our DFT code, on that code's own k-mesh, r²SCAN without rVV10 gives a gap of 0.74 eV and the hybrid with 18.6% exact exchange 2.35 eV. That share is 1/ε∞, with ε∞ = 5.39 from r²SCAN's linear response for S43, since this one's own ε∞ wasn't calculated. Adding the shift gives 2.37 eV.
The density of states per eV and atom, smeared by 0.1 eV, against the energy in eV from the valence top. An orbital's share counts only what lies in the atoms' spheres. Energies with no states are left out. Columns: total, O p, K d, Cr d, Pd d.
-7.2: 0.03 0.01 0.00 0.00 0.01
-7.0: 0.18 0.08 0.00 0.01 0.04
-6.8: 0.42 0.19 0.00 0.05 0.09
-6.6: 0.34 0.15 0.00 0.05 0.06
-6.4: 0.42 0.19 0.00 0.06 0.06
-6.2: 0.36 0.15 0.00 0.04 0.07
-6.0: 0.72 0.32 0.00 0.13 0.09
-5.8: 1.22 0.56 0.00 0.29 0.09
-5.6: 1.69 0.78 0.01 0.46 0.07
-5.4: 1.33 0.61 0.00 0.34 0.06
-5.2: 0.59 0.28 0.00 0.12 0.05
-5.0: 0.46 0.22 0.00 0.06 0.06
-4.8: 0.53 0.28 0.00 0.04 0.06
-4.6: 0.73 0.41 0.00 0.03 0.06
-4.4: 0.47 0.27 0.00 0.02 0.04
-4.2: 0.65 0.37 0.00 0.02 0.06
-4.0: 1.02 0.61 0.01 0.02 0.06
-3.8: 0.96 0.59 0.01 0.01 0.05
-3.6: 0.60 0.38 0.00 0.01 0.03
-3.4: 0.31 0.18 0.00 0.00 0.04
-3.2: 0.61 0.28 0.00 0.00 0.16
-3.0: 0.77 0.39 0.00 0.01 0.17
-2.8: 1.04 0.62 0.01 0.01 0.15
-2.6: 1.06 0.69 0.01 0.00 0.10
-2.4: 0.72 0.49 0.00 0.00 0.05
-2.2: 0.30 0.12 0.00 0.00 0.12
-2.0: 0.53 0.09 0.00 0.00 0.33
-1.8: 0.75 0.13 0.00 0.01 0.48
-1.6: 0.52 0.12 0.00 0.00 0.31
-1.4: 0.47 0.13 0.00 0.01 0.24
-1.2: 0.20 0.06 0.00 0.00 0.11
-1.0: 0.21 0.04 0.00 0.00 0.13
-0.8: 0.34 0.08 0.00 0.01 0.20
-0.6: 0.16 0.03 0.00 0.00 0.10
-0.4: 0.24 0.05 0.00 0.00 0.16
-0.2: 0.10 0.02 0.00 0.00 0.06
0.0: 0.06 0.01 0.00 0.00 0.04
0.2: 0.01 0.00 0.00 0.00 0.01
0.6: 0.06 0.01 0.00 0.03 0.01
0.8: 0.41 0.10 0.00 0.18 0.07
1.0: 0.26 0.06 0.00 0.15 0.02
1.2: 1.05 0.26 0.01 0.63 0.02
1.4: 0.44 0.11 0.00 0.26 0.01
1.6: 0.18 0.05 0.00 0.02 0.08
1.8: 0.47 0.14 0.00 0.07 0.19
2.0: 0.43 0.14 0.00 0.08 0.16
2.2: 0.04 0.01 0.00 0.01 0.02
2.4: 0.03 0.01 0.00 0.02 0.00
2.6: 0.42 0.10 0.00 0.21 0.01
2.8: 0.60 0.15 0.01 0.29 0.01
3.0: 1.41 0.38 0.01 0.69 0.02
3.2: 0.78 0.22 0.01 0.36 0.03
3.4: 0.10 0.03 0.00 0.04 0.01
3.6: 0.01 0.00 0.00 0.00 0.00
3.8: 0.10 0.01 0.00 0.01 0.01
4.0: 0.34 0.05 0.01 0.02 0.04
4.2: 0.10 0.01 0.00 0.00 0.01
4.6: 0.01 0.00 0.00 0.00 0.00
4.8: 0.06 0.01 0.00 0.00 0.00
5.0: 0.12 0.01 0.00 0.00 0.00
5.2: 0.12 0.01 0.01 0.00 0.00
5.4: 0.20 0.02 0.01 0.00 0.01
5.6: 0.22 0.02 0.02 0.00 0.01
5.8: 0.29 0.03 0.03 0.00 0.01
6.0: 0.19 0.02 0.02 0.00 0.01
6.2: 0.30 0.03 0.05 0.00 0.01
6.4: 0.28 0.03 0.05 0.00 0.01
6.6: 0.30 0.03 0.06 0.00 0.01
6.8: 0.38 0.03 0.08 0.00 0.01
7.0: 0.46 0.04 0.12 0.00 0.01
7.2: 0.51 0.04 0.14 0.01 0.01
7.4: 0.39 0.03 0.11 0.00 0.00

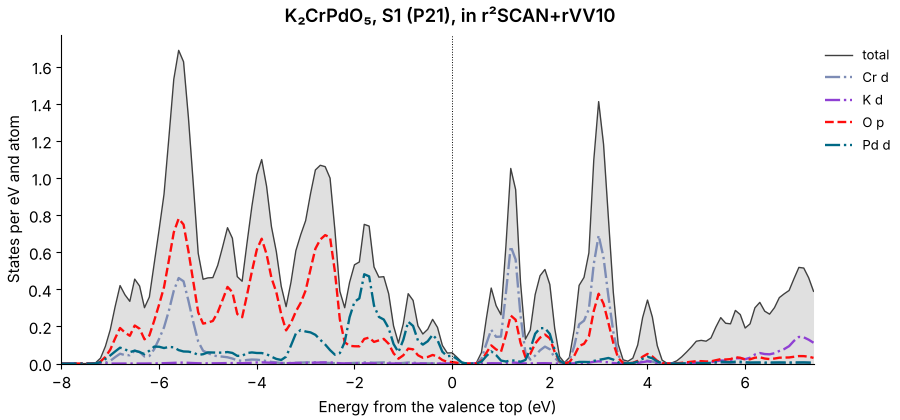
Density of states of S1, smeared by 0.1 eV. The gap on the k-mesh is 0.76 eV. The valence top has most weight on Pd d, and the conduction bottom on Cr d. No bands along a path were calculated for this cell of 36 atoms.

S10, an ordered state, has 36 atoms in the cell that was calculated.
Relaxed:
P1; a 5.465, b 8.320, c 13.828, α 76.9, β 86.6, γ 88.0
K 0.571 0.890 0.989
K 0.094 0.662 0.863
K 0.551 0.411 0.127
K 0.069 0.167 0.030
K 0.106 0.843 0.564
K 0.604 0.809 0.310
K 0.110 0.237 0.695
K 0.600 0.197 0.435
Cr 0.547 0.933 0.717
Cr 0.081 0.116 0.274
Cr 0.033 0.663 0.109
Cr 0.633 0.386 0.890
Pd 0.868 0.523 0.498
Pd 0.368 0.521 0.497
Pd 0.551 0.555 0.667
Pd 0.164 0.484 0.329
O 0.253 0.006 0.214
O 0.414 0.002 0.808
O 0.451 0.739 0.731
O 0.017 0.022 0.390
O 0.449 0.039 0.612
O 0.823 0.162 0.219
O 0.454 0.394 0.794
O 0.236 0.644 0.196
O 0.919 0.362 0.855
O 0.050 0.497 0.063
O 0.090 0.825 0.018
O 0.600 0.558 0.928
O 0.755 0.685 0.154
O 0.557 0.230 0.982
O 0.124 0.662 0.406
O 0.604 0.690 0.526
O 0.127 0.355 0.470
O 0.615 0.383 0.589
O 0.847 0.934 0.719
O 0.241 0.287 0.272
K has 5 to 8 O at 2.59–3.22 Å (uncounted ones from 3.18); Cr has 4 O at 1.62–1.69 Å; Pd has 4 O at 1.98–2.06 Å.
By those neighbours, the K polyhedra share corners, edges and faces with one another and form a three-dimensional network; no two Cr share an anion; the Pd polyhedra share edges with one another and form chains. All the bonds between cations and anions together form a three-dimensional network.
Volume 16.98 Å³/atom. Energy +16.9 meV/atom above DFT's lowest, where the learned potential had +6.0 above its own lowest of these.
On the final k-mesh, 4×3×2, the largest force is 0.024 eV/Å.
The gap is 0.49 eV, and the smallest direct one 0.52 eV.
The valence top lies at k = (0.000, 0.000, 0.500) in the calculated cell's axes, and is 82% Pd d and 16% O p. Its inverse masses along x, y and z are 2.10, 0.01 and 0.01 per electron mass.
The conduction bottom lies at k = (0.500, 0.000, 0.500) in the calculated cell's axes, and is 56% Cr d, 26% O p and 13% Pd d. Its inverse masses along x, y and z are 0.05, 0.00 and 0.19 per electron mass.
The relaxation and the bands in r²SCAN+rVV10 took 6831 s on 16 CPU cores (AMD EPYC).
In our DFT code, on that code's own k-mesh, r²SCAN without rVV10 gives a gap of 0.49 eV and the hybrid with 18.6% exact exchange 2.06 eV. That share is 1/ε∞, with ε∞ = 5.39 from r²SCAN's linear response for S43, since this one's own ε∞ wasn't calculated. Adding the shift gives 2.06 eV.

S179, an ordered state, has 36 atoms in the cell that was calculated.
Relaxed:
P21/c; a 5.721, b 9.359, c 11.255, α 90.0, β 113.3, γ 90.0
K 4e 0.557 0.812 0.803
K 4e 0.119 0.089 0.817
Cr 4e 0.232 0.793 0.999
Pd 2c 0.000 0.500 0.000
Pd 2d 0.500 0.000 0.500
O 4e 0.484 0.211 0.456
O 4e 0.045 0.793 0.558
O 4e 0.094 0.806 0.841
O 4e 0.715 0.048 0.940
O 4e 0.650 0.538 0.869
K has 8 O at 2.63–3.15 Å; Cr has 4 O at 1.62–1.68 Å; Pd has 4 O at 1.99–2.03 Å.
By those neighbours, the K polyhedra share corners, edges and faces with one another and form a three-dimensional network; no two Cr share an anion; the Pd polyhedra share corners with one another and form chains. All the bonds between cations and anions together form a three-dimensional network.
Volume 15.37 Å³/atom. Energy +19.8 meV/atom above DFT's lowest, where the learned potential had +31.9 above its own lowest of these.
On the final k-mesh, 4×3×3, the largest force is 0.022 eV/Å.
The gap is 0.16 eV, and the smallest direct one 0.33 eV.
The valence top lies at k = (0.000, 0.000, 0.000) in the calculated cell's axes, and is 58% O p, 36% Pd d and 4% Cr d. Its inverse masses along x, y and z are 0.55, 0.28 and 0.27 per electron mass.
The conduction bottom lies at k = (0.500, 0.333, 0.333) in the calculated cell's axes, and is 63% Cr d, 24% O p and 8% Pd d. Its inverse masses along x, y and z are 0.36, 0.37 and 0.06 per electron mass.
The relaxation and the bands in r²SCAN+rVV10 took 10421 s on 16 CPU cores (AMD EPYC).
In our DFT code, on that code's own k-mesh, r²SCAN without rVV10 gives a gap of 0.21 eV and the hybrid with 18.6% exact exchange 1.59 eV. That share is 1/ε∞, with ε∞ = 5.39 from r²SCAN's linear response for S43, since this one's own ε∞ wasn't calculated. Adding the shift gives 1.54 eV.

S2, an ordered state, has 36 atoms in the cell that was calculated.
Its relaxation, from the learned potential's structure, with the volume in Å³/atom, the pressure in GPa, the largest force in eV/Å and the energy in meV/atom above the last step's:
16.943 -0.80 0.360 +0.93
16.606 -0.29 0.364 +0.87
16.739 +0.07 0.032 0.00
Relaxed:
P-1; a 5.520, b 8.312, c 13.409, α 79.5, β 85.4, γ 86.9
K 2i 0.218 0.855 0.517
K 2i 0.736 0.644 0.358
K 2i 0.763 0.833 0.060
K 2i 0.229 0.780 0.811
Cr 2i 0.210 0.919 0.230
Cr 2i 0.702 0.628 0.608
Pd 1e 0.500 0.500 0.000
Pd 1c 0.000 0.500 0.000
Pd 2i 0.189 0.537 0.175
O 2i 0.926 0.002 0.676
O 2i 0.131 0.724 0.248
O 2i 0.493 0.073 0.774
O 2i 0.106 0.011 0.122
O 2i 0.093 0.381 0.305
O 2i 0.573 0.359 0.339
O 2i 0.730 0.465 0.556
O 2i 0.740 0.791 0.519
O 2i 0.756 0.637 0.911
O 2i 0.233 0.666 0.032
K has 5 or 7 O at 2.57–3.03 Å; Cr has 4 O at 1.63–1.68 Å; Pd has 4 O at 1.98–2.06 Å.
By those neighbours, the K polyhedra share corners, edges and faces with one another and form a three-dimensional network; no two Cr share an anion; the Pd polyhedra share edges with one another and form chains. All the bonds between cations and anions together form a three-dimensional network.

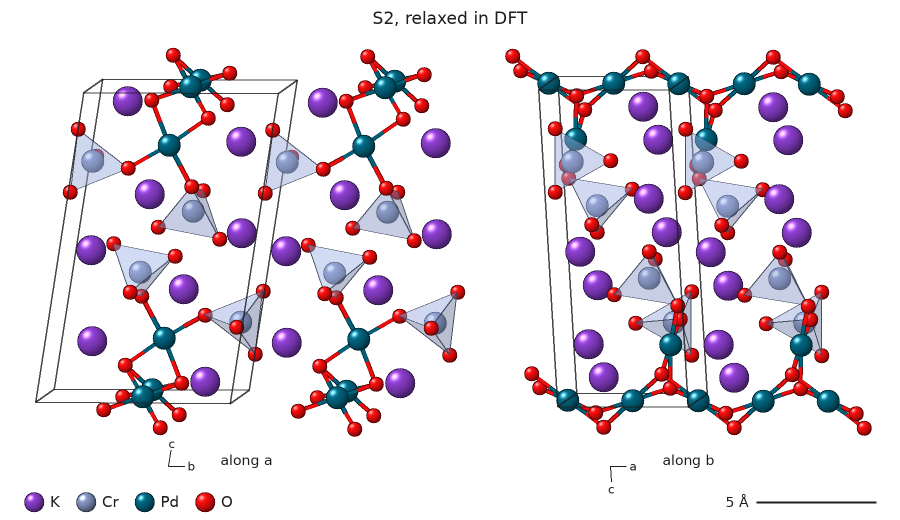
S2, relaxed in DFT, seen along a (left) and along b (right), with its conventional cell outlined. Polyhedra are drawn round Cr, and the bonds of K are left out.

Volume 16.74 Å³/atom. Energy +12.0 meV/atom above DFT's lowest, where the learned potential had +2.2 above its own lowest of these.
On the final k-mesh, 4×3×2, the largest force is 0.029 eV/Å.
The gap is 0.67 eV, and the smallest direct one 0.70 eV.
The valence top lies at k = (0.000, 0.000, 0.500) in the calculated cell's axes, and is 82% Pd d and 16% O p. Its inverse masses along x, y and z are 1.92, 0.02 and 0.01 per electron mass.
The conduction bottom lies at k = (0.500, 0.333, 0.000) in the calculated cell's axes, and is 50% Cr d, 26% O p and 19% Pd d. Its inverse masses along x, y and z are 0.04, 0.15 and 0.15 per electron mass.
The relaxation and the bands in r²SCAN+rVV10 took 6267 s on 16 CPU cores (AMD EPYC).
In our DFT code, on that code's own k-mesh, r²SCAN without rVV10 gives a gap of 0.66 eV and the hybrid with 18.6% exact exchange 2.26 eV. That share is 1/ε∞, with ε∞ = 5.39 from r²SCAN's linear response for S43, since this one's own ε∞ wasn't calculated. Adding the shift gives 2.27 eV.
The density of states per eV and atom, smeared by 0.1 eV, against the energy in eV from the valence top. An orbital's share counts only what lies in the atoms' spheres. Energies with no states are left out. Columns: total, O p, K d, Cr d, Pd d.
-7.4: 0.01 0.00 0.00 0.00 0.00
-7.2: 0.11 0.04 0.00 0.01 0.03
-7.0: 0.34 0.15 0.00 0.04 0.07
-6.8: 0.33 0.15 0.00 0.04 0.07
-6.6: 0.44 0.20 0.00 0.07 0.07
-6.4: 0.30 0.13 0.00 0.04 0.05
-6.2: 0.53 0.23 0.00 0.07 0.10
-6.0: 0.81 0.36 0.00 0.17 0.08
-5.8: 1.42 0.65 0.00 0.35 0.09
-5.6: 1.66 0.77 0.01 0.46 0.07
-5.4: 1.06 0.48 0.00 0.26 0.06
-5.2: 0.51 0.24 0.00 0.09 0.05
-5.0: 0.46 0.23 0.00 0.05 0.06
-4.8: 0.61 0.33 0.00 0.04 0.06
-4.6: 0.67 0.38 0.00 0.03 0.05
-4.4: 0.48 0.27 0.00 0.02 0.04
-4.2: 0.77 0.44 0.00 0.02 0.06
-4.0: 1.02 0.62 0.01 0.02 0.06
-3.8: 0.79 0.49 0.00 0.01 0.04
-3.6: 0.53 0.34 0.00 0.00 0.03
-3.4: 0.47 0.23 0.00 0.00 0.11
-3.2: 0.66 0.31 0.00 0.00 0.17
-3.0: 0.86 0.47 0.00 0.01 0.16
-2.8: 1.03 0.65 0.01 0.01 0.12
-2.6: 0.97 0.67 0.01 0.00 0.06
-2.4: 0.53 0.33 0.00 0.00 0.07
-2.2: 0.34 0.09 0.00 0.00 0.18
-2.0: 0.69 0.12 0.00 0.00 0.43
-1.8: 0.67 0.13 0.00 0.01 0.43
-1.6: 0.45 0.12 0.00 0.01 0.25
-1.4: 0.40 0.12 0.00 0.01 0.20
-1.2: 0.14 0.04 0.00 0.00 0.08
-1.0: 0.36 0.08 0.00 0.01 0.22
-0.8: 0.21 0.05 0.00 0.00 0.12
-0.6: 0.14 0.03 0.00 0.00 0.09
-0.4: 0.24 0.05 0.00 0.00 0.16
-0.2: 0.05 0.01 0.00 0.00 0.03
0.0: 0.06 0.01 0.00 0.00 0.04
0.2: 0.01 0.00 0.00 0.00 0.01
0.6: 0.18 0.04 0.00 0.08 0.03
0.8: 0.35 0.09 0.00 0.16 0.06
1.0: 0.46 0.11 0.00 0.27 0.01
1.2: 1.06 0.26 0.01 0.63 0.02
1.4: 0.20 0.05 0.00 0.10 0.02
1.6: 0.30 0.09 0.00 0.04 0.13
1.8: 0.50 0.15 0.00 0.09 0.19
2.0: 0.27 0.09 0.00 0.04 0.10
2.2: 0.02 0.01 0.00 0.00 0.01
2.4: 0.09 0.02 0.00 0.05 0.00
2.6: 0.48 0.11 0.00 0.24 0.01
2.8: 0.88 0.22 0.01 0.44 0.01
3.0: 1.27 0.35 0.01 0.62 0.02
3.2: 0.57 0.17 0.00 0.25 0.03
3.4: 0.06 0.02 0.00 0.02 0.00
3.6: 0.02 0.00 0.00 0.00 0.00
3.8: 0.18 0.03 0.01 0.01 0.02
4.0: 0.28 0.04 0.01 0.01 0.03
4.2: 0.05 0.01 0.00 0.00 0.01
4.4: 0.01 0.00 0.00 0.00 0.00
4.6: 0.05 0.00 0.00 0.00 0.00
4.8: 0.13 0.01 0.01 0.00 0.00
5.0: 0.15 0.01 0.01 0.00 0.00
5.2: 0.18 0.02 0.01 0.00 0.00
5.4: 0.20 0.02 0.02 0.00 0.01
5.6: 0.23 0.02 0.02 0.00 0.01
5.8: 0.20 0.02 0.03 0.00 0.01
6.0: 0.22 0.02 0.03 0.00 0.01
6.2: 0.20 0.02 0.03 0.00 0.01
6.4: 0.36 0.03 0.07 0.00 0.01
6.6: 0.34 0.03 0.07 0.00 0.01
6.8: 0.36 0.03 0.08 0.00 0.01
7.0: 0.40 0.03 0.10 0.00 0.01
7.2: 0.38 0.03 0.12 0.00 0.00

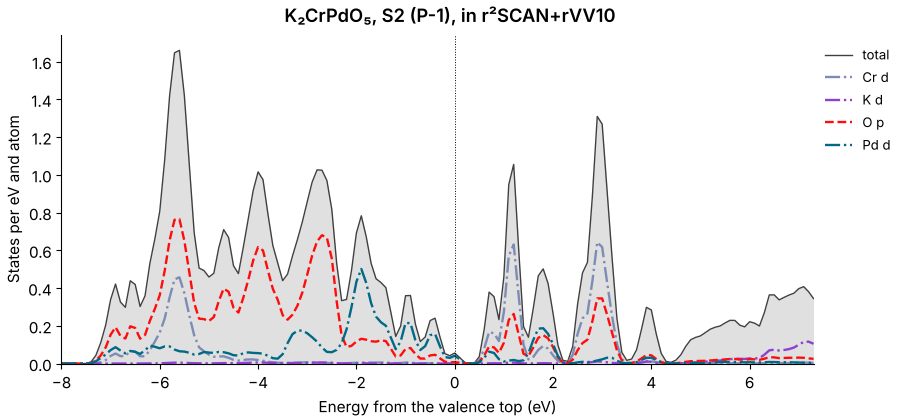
Density of states of S2, smeared by 0.1 eV. The gap on the k-mesh is 0.67 eV. The valence top has most weight on Pd d, and the conduction bottom on Cr d. No bands along a path were calculated for this cell of 36 atoms.

S24, an ordered state, has 36 atoms in the cell that was calculated.
Relaxed:
P1; a 5.613, b 10.114, c 12.334, α 105.7, β 90.0, γ 106.1
K 0.097 0.326 0.943
K 0.752 0.639 0.051
K 0.499 0.027 0.837
K 0.003 0.237 0.273
K 0.405 0.793 0.465
K 0.748 0.730 0.721
K 0.455 0.941 0.155
K 0.596 0.174 0.527
Cr 0.941 0.904 0.299
Cr 0.020 0.062 0.693
Cr 0.264 0.669 0.913
Cr 0.581 0.297 0.080
Pd 0.467 0.479 0.493
Pd 0.972 0.488 0.501
Pd 0.762 0.550 0.326
Pd 0.196 0.417 0.668
O 0.021 0.042 0.821
O 0.961 0.923 0.171
O 0.792 0.732 0.286
O 0.251 0.014 0.632
O 0.220 0.953 0.360
O 0.044 0.235 0.708
O 0.779 0.446 0.164
O 0.250 0.650 0.042
O 0.678 0.158 0.078
O 0.004 0.688 0.874
O 0.316 0.520 0.830
O 0.301 0.275 0.119
O 0.497 0.809 0.914
O 0.584 0.317 0.952
O 0.286 0.591 0.610
O 0.786 0.635 0.493
O 0.135 0.332 0.501
O 0.678 0.376 0.384
O 0.772 0.005 0.365
O 0.752 0.962 0.627
K has 6 or 7 O at 2.57–3.17 Å (uncounted ones from 3.24); Cr has 4 O at 1.62–1.68 Å; Pd has 4 O at 2.00–2.06 Å.
By those neighbours, the K polyhedra share corners, edges and faces with one another and form a three-dimensional network; no two Cr share an anion; the Pd polyhedra share edges with one another and form chains. All the bonds between cations and anions together form a three-dimensional network.
Volume 17.93 Å³/atom. Energy +25.1 meV/atom above DFT's lowest, where the learned potential had +10.9 above its own lowest of these.
On the final k-mesh, 4×3×2, the largest force is 0.027 eV/Å.
The gap is 0.85 eV, and the smallest direct one 0.85 eV.
The valence top lies at k = (0.000, 0.333, 0.500) in the calculated cell's axes, and is 82% Pd d and 16% O p. Its inverse masses along x, y and z are 1.65, 0.01 and 0.01 per electron mass.
The conduction bottom lies at k = (-0.250, 0.333, 0.500) in the calculated cell's axes, and is 48% Cr d, 26% O p and 22% Pd d. Its inverse masses along x, y and z are 0.02, 0.14 and 0.09 per electron mass.
The relaxation and the bands in r²SCAN+rVV10 took 7332 s on 16 CPU cores (AMD EPYC).
In our DFT code, on that code's own k-mesh, r²SCAN without rVV10 gives a gap of 0.84 eV and the hybrid with 18.6% exact exchange 2.44 eV. That share is 1/ε∞, with ε∞ = 5.39 from r²SCAN's linear response for S43, since this one's own ε∞ wasn't calculated. Adding the shift gives 2.44 eV.

S3, an ordered state, has 36 atoms in the cell that was calculated.
Its relaxation, from the learned potential's structure, with the volume in Å³/atom, the pressure in GPa, the largest force in eV/Å and the energy in meV/atom above the last step's:
16.873 -0.81 0.362 +0.99
16.538 -0.30 0.360 +0.92
16.645 +0.09 0.041 +0.02
16.680 +0.02 0.016 0.00
Relaxed:
P1; a 5.534, b 8.326, c 13.278, α 79.5, β 89.9, γ 86.6
K 0.296 0.854 0.502
K 0.755 0.643 0.348
K 0.314 0.361 0.646
K 0.836 0.146 0.478
K 0.737 0.848 0.049
K 0.225 0.787 0.806
K 0.782 0.222 0.185
K 0.214 0.183 0.939
Cr 0.226 0.925 0.225
Cr 0.754 0.085 0.772
Cr 0.834 0.634 0.598
Cr 0.333 0.371 0.393
Pd 0.450 0.505 0.002
Pd 0.949 0.511 0.996
Pd 0.173 0.544 0.176
Pd 0.701 0.469 0.822
O 0.869 0.009 0.677
O 0.111 0.013 0.316
O 0.152 0.729 0.252
O 0.462 0.064 0.783
O 0.101 0.010 0.115
O 0.796 0.287 0.748
O 0.102 0.390 0.309
O 0.096 0.649 0.650
O 0.588 0.352 0.334
O 0.844 0.472 0.546
O 0.777 0.796 0.508
O 0.338 0.533 0.446
O 0.617 0.623 0.688
O 0.311 0.209 0.484
O 0.674 0.644 0.909
O 0.190 0.672 0.031
O 0.720 0.341 0.967
O 0.202 0.370 0.090
O 0.522 0.932 0.220
O 0.897 0.000 0.877
K has 5 to 8 O at 2.58–3.16 Å (uncounted ones from 3.21); Cr has 4 O at 1.62–1.69 Å; Pd has 4 O at 1.99–2.07 Å.
By those neighbours, the K polyhedra share corners, edges and faces with one another and form a three-dimensional network; no two Cr share an anion; the Pd polyhedra share edges with one another and form chains. All the bonds between cations and anions together form a three-dimensional network.

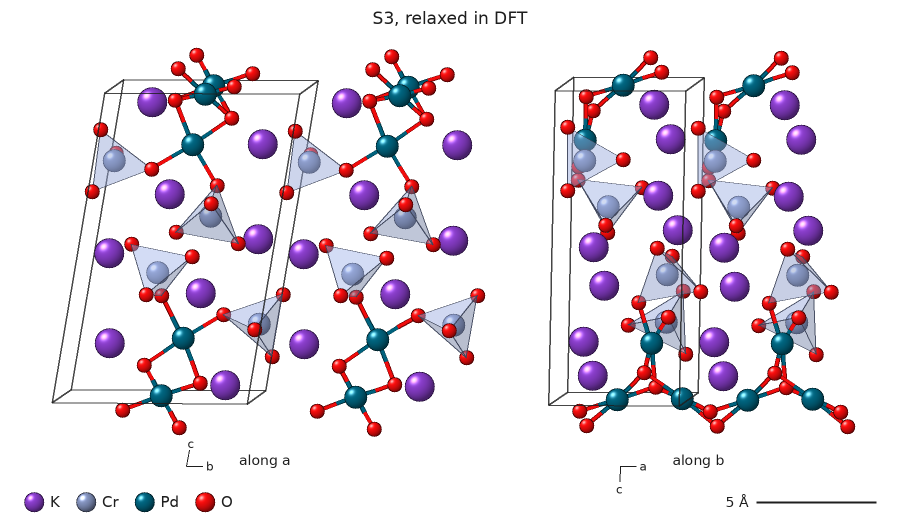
S3, relaxed in DFT, seen along a (left) and along b (right), with its conventional cell outlined. Polyhedra are drawn round Cr, and the bonds of K are left out.

Volume 16.68 Å³/atom. Energy +12.7 meV/atom above DFT's lowest, where the learned potential had +3.0 above its own lowest of these.
On the final k-mesh, 4×3×2, the largest force is 0.021 eV/Å.
The gap is 0.72 eV, and the smallest direct one 0.72 eV.
The valence top lies at k = (0.000, 0.000, 0.500) in the calculated cell's axes, and is 82% Pd d and 16% O p. Its inverse masses along x, y and z are 1.90, 0.01 and 0.00 per electron mass.
The conduction bottom lies at k = (0.250, 0.333, 0.000) in the calculated cell's axes, and is 47% Cr d, 26% O p and 22% Pd d. Its inverse masses along x, y and z are 0.02, 0.18 and 0.23 per electron mass.
The relaxation and the bands in r²SCAN+rVV10 took 7085 s on 16 CPU cores (AMD EPYC).
In our DFT code, on that code's own k-mesh, r²SCAN without rVV10 gives a gap of 0.70 eV and the hybrid with 18.6% exact exchange 2.33 eV. That share is 1/ε∞, with ε∞ = 5.39 from r²SCAN's linear response for S43, since this one's own ε∞ wasn't calculated. Adding the shift gives 2.34 eV.
The density of states per eV and atom, smeared by 0.1 eV, against the energy in eV from the valence top. An orbital's share counts only what lies in the atoms' spheres. Energies with no states are left out. Columns: total, O p, K d, Cr d, Pd d.
-7.2: 0.06 0.02 0.00 0.00 0.02
-7.0: 0.19 0.08 0.00 0.02 0.05
-6.8: 0.38 0.17 0.00 0.05 0.08
-6.6: 0.43 0.19 0.00 0.06 0.08
-6.4: 0.37 0.16 0.00 0.05 0.06
-6.2: 0.41 0.17 0.00 0.04 0.08
-6.0: 0.76 0.34 0.00 0.14 0.09
-5.8: 1.27 0.58 0.00 0.30 0.09
-5.6: 1.65 0.76 0.01 0.45 0.07
-5.4: 1.27 0.58 0.00 0.32 0.06
-5.2: 0.58 0.27 0.00 0.12 0.05
-5.0: 0.46 0.22 0.00 0.06 0.06
-4.8: 0.54 0.28 0.00 0.04 0.06
-4.6: 0.74 0.42 0.00 0.03 0.06
-4.4: 0.45 0.25 0.00 0.02 0.04
-4.2: 0.68 0.39 0.00 0.02 0.06
-4.0: 1.00 0.60 0.01 0.02 0.06
-3.8: 0.87 0.54 0.01 0.01 0.05
-3.6: 0.59 0.37 0.00 0.01 0.03
-3.4: 0.41 0.23 0.00 0.00 0.07
-3.2: 0.63 0.29 0.00 0.00 0.17
-3.0: 0.81 0.42 0.00 0.01 0.17
-2.8: 1.02 0.62 0.01 0.01 0.13
-2.6: 1.00 0.66 0.01 0.00 0.09
-2.4: 0.67 0.46 0.00 0.00 0.05
-2.2: 0.36 0.13 0.00 0.00 0.15
-2.0: 0.64 0.11 0.00 0.00 0.40
-1.8: 0.77 0.14 0.00 0.01 0.49
-1.6: 0.42 0.11 0.00 0.00 0.24
-1.4: 0.44 0.13 0.00 0.01 0.22
-1.2: 0.15 0.04 0.00 0.00 0.08
-1.0: 0.32 0.07 0.00 0.00 0.19
-0.8: 0.26 0.06 0.00 0.00 0.16
-0.6: 0.15 0.03 0.00 0.00 0.10
-0.4: 0.24 0.05 0.00 0.00 0.16
-0.2: 0.05 0.01 0.00 0.00 0.03
0.0: 0.06 0.01 0.00 0.00 0.04
0.2: 0.01 0.00 0.00 0.00 0.01
0.6: 0.09 0.02 0.00 0.04 0.02
0.8: 0.40 0.10 0.00 0.17 0.07
1.0: 0.33 0.08 0.00 0.19 0.02
1.2: 1.03 0.25 0.01 0.62 0.02
1.4: 0.38 0.10 0.00 0.21 0.02
1.6: 0.25 0.07 0.00 0.03 0.11
1.8: 0.48 0.15 0.00 0.08 0.18
2.0: 0.35 0.11 0.00 0.07 0.12
2.2: 0.02 0.01 0.00 0.00 0.01
2.4: 0.03 0.01 0.00 0.02 0.00
2.6: 0.40 0.09 0.00 0.20 0.01
2.8: 0.73 0.18 0.01 0.36 0.01
3.0: 1.26 0.34 0.01 0.61 0.02
3.2: 0.79 0.22 0.01 0.37 0.03
3.4: 0.13 0.03 0.00 0.05 0.01
3.6: 0.02 0.00 0.00 0.00 0.00
3.8: 0.17 0.03 0.01 0.01 0.02
4.0: 0.30 0.05 0.01 0.01 0.03
4.2: 0.06 0.01 0.00 0.00 0.01
4.6: 0.02 0.00 0.00 0.00 0.00
4.8: 0.10 0.01 0.00 0.00 0.00
5.0: 0.14 0.01 0.01 0.00 0.00
5.2: 0.17 0.02 0.01 0.00 0.00
5.4: 0.20 0.02 0.02 0.00 0.01
5.6: 0.23 0.02 0.02 0.00 0.01
5.8: 0.22 0.02 0.02 0.00 0.01
6.0: 0.23 0.03 0.03 0.00 0.01
6.2: 0.25 0.03 0.04 0.00 0.01
6.4: 0.32 0.03 0.06 0.00 0.01
6.6: 0.30 0.03 0.07 0.00 0.01
6.8: 0.43 0.04 0.10 0.00 0.01
7.0: 0.41 0.03 0.11 0.00 0.01
7.2: 0.41 0.03 0.12 0.00 0.00
7.4: 0.32 0.03 0.09 0.00 0.00

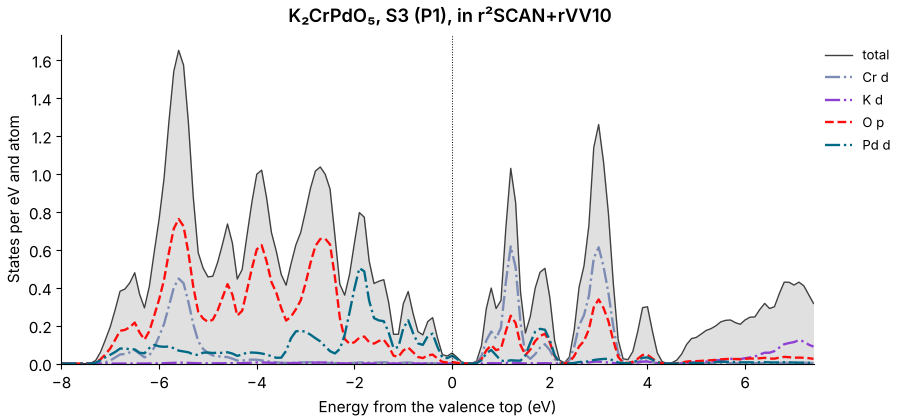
Density of states of S3, smeared by 0.1 eV. The gap on the k-mesh is 0.72 eV. The valence top has most weight on Pd d, and the conduction bottom on Cr d. No bands along a path were calculated for this cell of 36 atoms.

S32, an ordered state, has 36 atoms in the cell that was calculated.
Relaxed:
P1; a 5.595, b 10.102, c 12.335, α 105.9, β 90.4, γ 106.0
K 0.758 0.655 0.060
K 0.139 0.337 0.951
K 0.451 0.993 0.152
K 0.767 0.762 0.741
K 0.556 0.207 0.521
K 0.073 0.278 0.292
K 0.498 0.056 0.823
K 0.379 0.829 0.461
Cr 0.023 0.094 0.689
Cr 0.933 0.940 0.297
Cr 0.637 0.317 0.091
Cr 0.271 0.697 0.923
Pd 0.993 0.525 0.519
Pd 0.492 0.523 0.509
Pd 0.242 0.456 0.685
Pd 0.796 0.588 0.342
O 0.913 0.936 0.164
O 0.996 0.055 0.811
O 0.158 0.271 0.723
O 0.206 0.049 0.354
O 0.206 0.010 0.616
O 0.910 0.774 0.304
O 0.366 0.557 0.849
O 0.627 0.338 0.964
O 0.461 0.848 0.913
O 0.355 0.255 0.123
O 0.785 0.478 0.180
O 0.988 0.680 0.880
O 0.793 0.203 0.092
O 0.279 0.695 0.055
O 0.696 0.415 0.399
O 0.165 0.372 0.518
O 0.817 0.675 0.509
O 0.307 0.631 0.628
O 0.745 0.046 0.624
O 0.710 0.002 0.356
K has 4 to 8 O at 2.54–3.10 Å (uncounted ones from 3.14); Cr has 4 O at 1.62–1.68 Å; Pd has 4 O at 1.98–2.06 Å.
By those neighbours, the K polyhedra share corners, edges and faces with one another and form a three-dimensional network; no two Cr share an anion; the Pd polyhedra share edges with one another and form chains. All the bonds between cations and anions together form a three-dimensional network.
Volume 17.83 Å³/atom. Energy +25.8 meV/atom above DFT's lowest, where the learned potential had +11.6 above its own lowest of these.
On the final k-mesh, 5×3×2, the largest force is 0.025 eV/Å.
The gap is 0.86 eV, and direct.
The valence top lies at k = (0.000, 0.333, 0.500) in the calculated cell's axes, and is 81% Pd d and 16% O p. Its inverse masses along x, y and z are 1.71, 0.01 and -0.01 per electron mass.
The conduction bottom lies at k = (0.000, 0.333, 0.500) in the calculated cell's axes, and is 47% Cr d, 26% O p and 22% Pd d. Its inverse masses along x, y and z are 0.07, 0.10 and 0.05 per electron mass.
The relaxation and the bands in r²SCAN+rVV10 took 7823 s on 16 CPU cores (Intel(R) Xeon(R) Processor).
In our DFT code, on that code's own k-mesh, r²SCAN without rVV10 gives a gap of 0.85 eV and the hybrid with 18.6% exact exchange 2.43 eV. That share is 1/ε∞, with ε∞ = 5.39 from r²SCAN's linear response for S43, since this one's own ε∞ wasn't calculated. Adding the shift gives 2.45 eV.

S4, an ordered state, has 36 atoms in the cell that was calculated.
Its relaxation, from the learned potential's structure, with the volume in Å³/atom, the pressure in GPa, the largest force in eV/Å and the energy in meV/atom above the last step's:
17.010 -0.80 0.364 +1.11
16.672 -0.34 0.367 +0.96
16.719 +0.13 0.049 +0.07
16.792 +0.02 0.055 +0.04
16.772 -0.02 0.009 0.00
Relaxed:
P1; a 5.586, b 8.418, c 13.232, α 78.9, β 81.6, γ 87.5
K 0.509 0.855 0.032
K 0.038 0.642 0.848
K 0.566 0.365 0.144
K 0.084 0.149 0.979
K 0.147 0.836 0.556
K 0.752 0.797 0.319
K 0.129 0.215 0.688
K 0.658 0.185 0.441
Cr 0.554 0.919 0.728
Cr 0.187 0.084 0.276
Cr 0.005 0.628 0.101
Cr 0.603 0.369 0.894
Pd 0.869 0.504 0.504
Pd 0.372 0.503 0.495
Pd 0.523 0.541 0.677
Pd 0.156 0.465 0.322
O 0.127 0.001 0.181
O 0.417 0.001 0.823
O 0.461 0.727 0.750
O 0.021 0.001 0.384
O 0.467 0.011 0.618
O 0.114 0.282 0.249
O 0.399 0.384 0.811
O 0.213 0.618 0.182
O 0.877 0.353 0.833
O 0.024 0.467 0.048
O 0.046 0.791 0.010
O 0.586 0.531 0.945
O 0.736 0.639 0.166
O 0.553 0.209 0.987
O 0.142 0.638 0.408
O 0.598 0.667 0.530
O 0.135 0.339 0.470
O 0.592 0.369 0.591
O 0.850 0.923 0.721
O 0.475 0.067 0.288
K has 5 to 8 O at 2.59–3.14 Å (uncounted ones from 3.15); Cr has 4 O at 1.63–1.68 Å; Pd has 4 O at 1.99–2.07 Å.
By those neighbours, the K polyhedra share corners, edges and faces with one another and form a three-dimensional network; no two Cr share an anion; the Pd polyhedra share edges with one another and form chains. All the bonds between cations and anions together form a three-dimensional network.

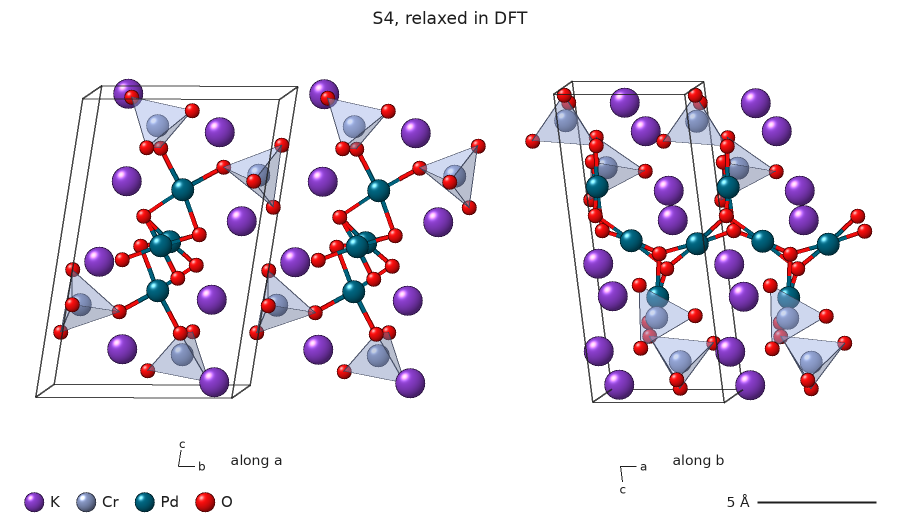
S4, relaxed in DFT, seen along a (left) and along b (right), with its conventional cell outlined. Polyhedra are drawn round Cr, and the bonds of K are left out.

Volume 16.77 Å³/atom. Energy +13.4 meV/atom above DFT's lowest, where the learned potential had +3.3 above its own lowest of these.
On the final k-mesh, 4×3×2, the largest force is 0.009 eV/Å.
The gap is 0.80 eV, and direct to within 0.005 eV.
The valence top lies at k = (0.000, 0.000, 0.500) in the calculated cell's axes, and is 82% Pd d and 16% O p. Its inverse masses along x, y and z are 1.73, 0.00 and 0.01 per electron mass.
The conduction bottom lies at k = (0.000, 0.333, 0.000) in the calculated cell's axes, and is 46% Cr d, 27% O p and 22% Pd d. Its inverse masses along x, y and z are 0.06, 0.14 and 0.13 per electron mass.
The relaxation and the bands in r²SCAN+rVV10 took 4603 s on 16 CPU cores (AMD EPYC).
In our DFT code, on that code's own k-mesh, r²SCAN without rVV10 gives a gap of 0.79 eV and the hybrid with 18.6% exact exchange 2.42 eV. That share is 1/ε∞, with ε∞ = 5.39 from r²SCAN's linear response for S43, since this one's own ε∞ wasn't calculated. Adding the shift gives 2.43 eV.
The density of states per eV and atom, smeared by 0.1 eV, against the energy in eV from the valence top. An orbital's share counts only what lies in the atoms' spheres. Energies with no states are left out. Columns: total, O p, K d, Cr d, Pd d.
-7.2: 0.01 0.01 0.00 0.00 0.00
-7.0: 0.12 0.05 0.00 0.01 0.03
-6.8: 0.32 0.14 0.00 0.04 0.07
-6.6: 0.42 0.19 0.00 0.06 0.08
-6.4: 0.43 0.19 0.00 0.06 0.07
-6.2: 0.33 0.14 0.00 0.03 0.07
-6.0: 0.58 0.25 0.00 0.09 0.09
-5.8: 1.00 0.46 0.00 0.22 0.08
-5.6: 1.58 0.73 0.00 0.42 0.08
-5.4: 1.56 0.72 0.00 0.42 0.07
-5.2: 0.83 0.38 0.00 0.19 0.05
-5.0: 0.50 0.24 0.00 0.07 0.06
-4.8: 0.46 0.23 0.00 0.04 0.06
-4.6: 0.64 0.35 0.00 0.04 0.06
-4.4: 0.59 0.34 0.00 0.02 0.05
-4.2: 0.53 0.30 0.00 0.02 0.05
-4.0: 0.92 0.54 0.01 0.02 0.06
-3.8: 1.02 0.62 0.01 0.02 0.05
-3.6: 0.65 0.40 0.00 0.01 0.04
-3.4: 0.45 0.28 0.00 0.00 0.03
-3.2: 0.54 0.26 0.00 0.00 0.13
-3.0: 0.75 0.37 0.00 0.01 0.18
-2.8: 0.92 0.52 0.00 0.01 0.16
-2.6: 1.07 0.68 0.01 0.01 0.12
-2.4: 0.88 0.60 0.01 0.00 0.06
-2.2: 0.37 0.20 0.00 0.00 0.08
-2.0: 0.53 0.10 0.00 0.00 0.32
-1.8: 0.72 0.12 0.00 0.01 0.46
-1.6: 0.57 0.12 0.00 0.01 0.35
-1.4: 0.45 0.13 0.00 0.01 0.23
-1.2: 0.27 0.08 0.00 0.00 0.14
-1.0: 0.17 0.04 0.00 0.00 0.10
-0.8: 0.38 0.08 0.00 0.01 0.23
-0.6: 0.17 0.03 0.00 0.00 0.11
-0.4: 0.22 0.04 0.00 0.00 0.15
-0.2: 0.12 0.02 0.00 0.00 0.08
0.0: 0.06 0.01 0.00 0.00 0.04
0.2: 0.01 0.00 0.00 0.00 0.01
0.6: 0.02 0.00 0.00 0.01 0.00
0.8: 0.33 0.08 0.00 0.14 0.06
1.0: 0.29 0.07 0.00 0.14 0.04
1.2: 0.77 0.19 0.00 0.46 0.01
1.4: 0.75 0.19 0.00 0.45 0.01
1.6: 0.18 0.05 0.00 0.05 0.06
1.8: 0.44 0.13 0.00 0.06 0.18
2.0: 0.48 0.15 0.00 0.10 0.17
2.2: 0.07 0.02 0.00 0.01 0.03
2.6: 0.20 0.05 0.00 0.10 0.00
2.8: 0.57 0.13 0.00 0.28 0.01
3.0: 1.20 0.32 0.01 0.59 0.02
3.2: 1.07 0.30 0.01 0.51 0.03
3.4: 0.28 0.08 0.00 0.13 0.01
3.6: 0.02 0.00 0.00 0.00 0.00
3.8: 0.03 0.00 0.00 0.00 0.00
4.0: 0.20 0.03 0.01 0.01 0.02
4.2: 0.28 0.04 0.01 0.01 0.03
4.4: 0.03 0.01 0.00 0.00 0.00
4.6: 0.01 0.00 0.00 0.00 0.00
4.8: 0.06 0.01 0.00 0.00 0.00
5.0: 0.12 0.01 0.01 0.00 0.00
5.2: 0.08 0.01 0.00 0.00 0.00
5.4: 0.17 0.02 0.01 0.00 0.00
5.6: 0.26 0.03 0.02 0.00 0.01
5.8: 0.20 0.02 0.02 0.00 0.01
6.0: 0.26 0.03 0.03 0.00 0.01
6.2: 0.26 0.03 0.04 0.00 0.01
6.4: 0.32 0.03 0.06 0.00 0.01
6.6: 0.33 0.03 0.06 0.00 0.01
6.8: 0.30 0.03 0.06 0.00 0.01
7.0: 0.39 0.03 0.08 0.00 0.01
7.2: 0.41 0.03 0.11 0.00 0.01
7.4: 0.44 0.03 0.13 0.00 0.00

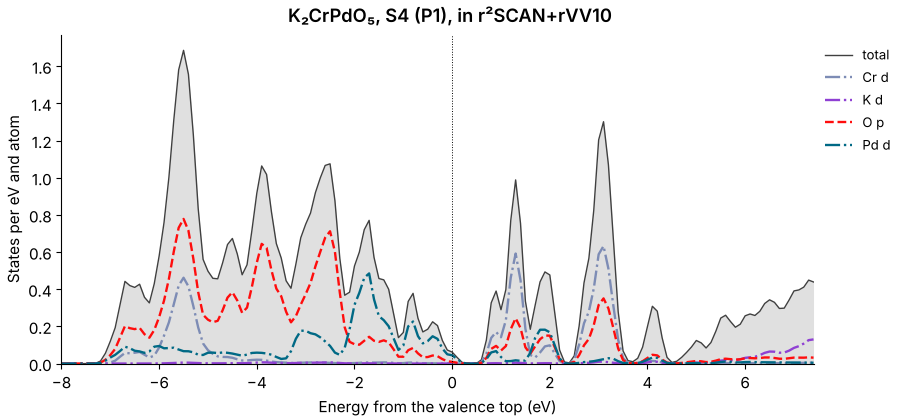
Density of states of S4, smeared by 0.1 eV. The gap on the k-mesh is 0.80 eV. The valence top has most weight on Pd d, and the conduction bottom on Cr d. No bands along a path were calculated for this cell of 36 atoms.

S43, an ordered state, has 36 atoms in the cell that was calculated.
Its relaxation, from the learned potential's structure, with the volume in Å³/atom, the pressure in GPa, the largest force in eV/Å and the energy in meV/atom above the last step's:
15.278 -0.98 0.225 +1.14
14.981 -0.37 0.223 +0.83
14.930 +0.50 0.081 +0.31
15.075 -0.04 0.049 +0.05
15.037 -0.02 0.030 0.00
Relaxed:
P21/m; a 7.180, b 5.441, c 13.857, α 90.0, β 90.5, γ 90.0
K 2e 0.940 0.250 0.845
K 2e 0.983 0.750 0.697
K 2e 0.717 0.250 0.574
K 2e 0.356 0.250 0.075
Cr 2e 0.219 0.750 0.907
Cr 2e 0.230 0.250 0.586
Pd 2e 0.524 0.750 0.205
Pd 2e 0.507 0.750 0.680
O 2e 0.009 0.250 0.091
O 2e 0.060 0.250 0.665
O 2e 0.141 0.250 0.478
O 2e 0.691 0.250 0.983
O 4f 0.652 0.501 0.750
O 4f 0.640 0.001 0.401
O 4f 0.708 0.498 0.150
K has 6 to 9 O at 2.50–3.00 Å (uncounted ones from 3.05); Cr has 4 O at 1.63–1.66 Å; Pd has 4 O at 1.96–2.05 Å.
By those neighbours, the K polyhedra share corners, edges and faces with one another and form sheets; no two Cr share an anion; the Pd polyhedra share corners with one another and form chains. All the bonds between cations and anions together form a three-dimensional network.

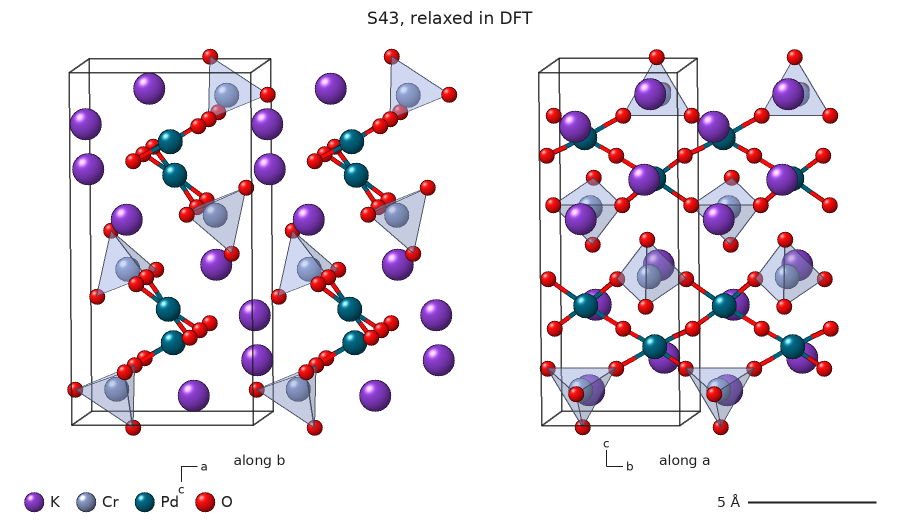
S43, relaxed in DFT, seen along b (left) and along a (right), with its conventional cell outlined. Polyhedra are drawn round Cr, and the bonds of K are left out.

Volume 15.04 Å³/atom. Energy 0.0 meV/atom above DFT's lowest, where the learned potential had +13.0 above its own lowest of these.
On the final k-mesh, 4×3×2, the largest force is 0.026 eV/Å.
The gap is 1.03 eV, and the smallest direct one 1.07 eV.
The valence top lies at k = (0.000, 0.000, 0.500) in the calculated cell's axes, and is 57% Pd d, 36% O p and 4% Cr d. Its inverse masses along x, y and z are 0.05, 0.04 and 0.14 per electron mass.
The conduction bottom lies at k = (0.250, 0.333, 0.000) in the calculated cell's axes, and is 58% Cr d, 24% O p and 14% Pd d. Its inverse masses along x, y and z are 0.02, 0.67 and 0.19 per electron mass.
The relaxation and the bands in r²SCAN+rVV10 took 7098 s on 16 CPU cores (Intel(R) Xeon(R) Processor @ 2.80GHz).
In our DFT code, on that code's own k-mesh, r²SCAN without rVV10 gives a gap of 1.05 eV and the hybrid with 18.6% exact exchange 2.36 eV. That share is 1/ε∞, with ε∞ = 5.39 from r²SCAN's linear response for this state. Adding the shift gives 2.34 eV.
The bands nearest the valence top, in eV from it:
Γ: -0.58 -0.51 -0.42 -0.41 -0.10 -0.09 -0.02 -0.02 1.13 1.14 1.25 1.25 1.26 1.29 1.33 1.42
Z: -0.70 -0.70 -0.63 -0.63 -0.17 -0.17 -0.09 -0.09 1.11 1.11 1.18 1.18 1.29 1.29 1.45 1.45
D: -0.70 -0.70 -0.63 -0.63 -0.17 -0.17 -0.09 -0.09 1.11 1.11 1.19 1.19 1.28 1.28 1.46 1.46
B: -0.61 -0.49 -0.44 -0.37 -0.10 -0.09 -0.04 0.00 1.13 1.14 1.24 1.24 1.26 1.29 1.33 1.43
A: -0.61 -0.53 -0.45 -0.43 -0.07 -0.06 -0.04 -0.01 1.12 1.14 1.19 1.25 1.27 1.28 1.38 1.42
E: -0.67 -0.67 -0.62 -0.62 -0.16 -0.16 -0.07 -0.07 1.15 1.15 1.20 1.20 1.37 1.37 1.43 1.43
C_2: -0.67 -0.67 -0.62 -0.62 -0.16 -0.16 -0.07 -0.07 1.15 1.15 1.19 1.19 1.37 1.37 1.44 1.44
Y_2: -0.57 -0.52 -0.47 -0.46 -0.07 -0.06 -0.03 -0.03 1.10 1.17 1.19 1.24 1.24 1.29 1.39 1.43
0.2 of the way from Γ to Z: -0.58 -0.49 -0.45 -0.44 -0.10 -0.10 -0.02 -0.01 1.10 1.11 1.22 1.25 1.28 1.29 1.35 1.44
0.4 of the way from Γ to Z: -0.60 -0.53 -0.48 -0.47 -0.13 -0.09 -0.04 -0.03 1.05 1.08 1.20 1.24 1.29 1.29 1.37 1.47
0.6 of the way from Γ to Z: -0.66 -0.62 -0.50 -0.49 -0.15 -0.10 -0.08 -0.06 1.04 1.10 1.17 1.20 1.29 1.31 1.38 1.49
0.8 of the way from Γ to Z: -0.69 -0.69 -0.58 -0.56 -0.17 -0.14 -0.10 -0.07 1.09 1.13 1.17 1.17 1.29 1.31 1.40 1.48
0.2 of the way from Z to D: -0.70 -0.70 -0.63 -0.63 -0.17 -0.17 -0.09 -0.09 1.11 1.11 1.18 1.18 1.29 1.29 1.45 1.45
0.4 of the way from Z to D: -0.70 -0.70 -0.63 -0.63 -0.17 -0.17 -0.09 -0.09 1.11 1.11 1.19 1.19 1.29 1.29 1.45 1.45
0.6 of the way from Z to D: -0.70 -0.70 -0.63 -0.63 -0.17 -0.17 -0.09 -0.09 1.11 1.11 1.19 1.19 1.28 1.28 1.45 1.45
0.8 of the way from Z to D: -0.70 -0.70 -0.63 -0.63 -0.17 -0.17 -0.09 -0.09 1.11 1.11 1.19 1.19 1.28 1.28 1.46 1.46
0.2 of the way from D to B: -0.69 -0.69 -0.58 -0.56 -0.15 -0.15 -0.10 -0.08 1.09 1.11 1.17 1.19 1.29 1.29 1.41 1.48
0.4 of the way from D to B: -0.65 -0.64 -0.50 -0.49 -0.13 -0.11 -0.08 -0.06 1.05 1.08 1.19 1.20 1.29 1.32 1.38 1.49
0.6 of the way from D to B: -0.58 -0.58 -0.46 -0.45 -0.11 -0.10 -0.04 -0.02 1.04 1.08 1.21 1.22 1.29 1.31 1.37 1.47
0.8 of the way from D to B: -0.59 -0.52 -0.45 -0.40 -0.10 -0.10 -0.03 0.00 1.09 1.12 1.23 1.24 1.28 1.28 1.35 1.44
0.2 of the way from B to Γ: -0.61 -0.49 -0.45 -0.38 -0.10 -0.09 -0.04 0.00 1.13 1.14 1.24 1.24 1.26 1.29 1.33 1.42
0.4 of the way from B to Γ: -0.60 -0.49 -0.45 -0.38 -0.10 -0.09 -0.04 0.00 1.13 1.14 1.24 1.24 1.26 1.29 1.33 1.42
0.6 of the way from B to Γ: -0.59 -0.49 -0.45 -0.39 -0.10 -0.09 -0.03 -0.01 1.13 1.14 1.24 1.25 1.26 1.29 1.33 1.42
0.8 of the way from B to Γ: -0.58 -0.50 -0.43 -0.40 -0.10 -0.09 -0.03 -0.01 1.13 1.14 1.24 1.25 1.26 1.29 1.33 1.42
0.2 of the way from Γ to A: -0.58 -0.50 -0.45 -0.40 -0.10 -0.08 -0.03 -0.01 1.12 1.15 1.23 1.25 1.26 1.29 1.34 1.42
0.4 of the way from Γ to A: -0.59 -0.49 -0.47 -0.40 -0.09 -0.08 -0.04 -0.01 1.12 1.16 1.21 1.25 1.25 1.29 1.35 1.43
0.6 of the way from Γ to A: -0.60 -0.51 -0.47 -0.41 -0.08 -0.07 -0.04 -0.01 1.11 1.15 1.20 1.25 1.25 1.29 1.36 1.43
0.8 of the way from Γ to A: -0.60 -0.53 -0.45 -0.42 -0.08 -0.06 -0.04 -0.01 1.11 1.14 1.20 1.25 1.26 1.28 1.38 1.43
0.2 of the way from A to E: -0.59 -0.56 -0.46 -0.45 -0.08 -0.08 -0.03 -0.01 1.09 1.10 1.22 1.24 1.27 1.29 1.41 1.43
0.4 of the way from A to E: -0.62 -0.58 -0.48 -0.46 -0.10 -0.08 -0.04 -0.04 1.06 1.07 1.22 1.23 1.28 1.33 1.44 1.45
0.6 of the way from A to E: -0.66 -0.63 -0.50 -0.49 -0.10 -0.10 -0.08 -0.06 1.07 1.10 1.20 1.21 1.31 1.36 1.44 1.45
0.8 of the way from A to E: -0.68 -0.66 -0.57 -0.55 -0.14 -0.14 -0.09 -0.06 1.13 1.15 1.18 1.18 1.34 1.38 1.44 1.44
0.2 of the way from E to Z: -0.67 -0.67 -0.62 -0.62 -0.16 -0.16 -0.07 -0.07 1.15 1.15 1.20 1.20 1.36 1.36 1.44 1.44
0.4 of the way from E to Z: -0.68 -0.68 -0.63 -0.63 -0.16 -0.16 -0.08 -0.08 1.14 1.14 1.19 1.19 1.34 1.34 1.45 1.45
0.6 of the way from E to Z: -0.69 -0.69 -0.63 -0.63 -0.17 -0.17 -0.09 -0.09 1.13 1.13 1.19 1.19 1.31 1.31 1.45 1.45
0.8 of the way from E to Z: -0.70 -0.70 -0.63 -0.63 -0.17 -0.17 -0.09 -0.09 1.12 1.12 1.19 1.19 1.30 1.30 1.45 1.45
0.2 of the way from Z to C_2: -0.70 -0.70 -0.63 -0.63 -0.17 -0.17 -0.09 -0.09 1.12 1.12 1.19 1.19 1.30 1.30 1.45 1.45
0.4 of the way from Z to C_2: -0.69 -0.69 -0.63 -0.63 -0.17 -0.17 -0.09 -0.09 1.13 1.13 1.19 1.19 1.32 1.32 1.45 1.45
0.6 of the way from Z to C_2: -0.68 -0.68 -0.62 -0.62 -0.17 -0.17 -0.08 -0.08 1.14 1.14 1.19 1.19 1.34 1.34 1.44 1.44
0.8 of the way from Z to C_2: -0.67 -0.67 -0.62 -0.62 -0.16 -0.16 -0.07 -0.07 1.15 1.15 1.19 1.19 1.36 1.36 1.44 1.44
0.2 of the way from C_2 to Y_2: -0.68 -0.65 -0.56 -0.56 -0.15 -0.14 -0.10 -0.06 1.13 1.16 1.17 1.19 1.36 1.36 1.44 1.45
0.4 of the way from C_2 to Y_2: -0.65 -0.63 -0.50 -0.50 -0.11 -0.10 -0.09 -0.05 1.05 1.11 1.19 1.22 1.32 1.34 1.45 1.45
0.6 of the way from C_2 to Y_2: -0.59 -0.59 -0.49 -0.48 -0.10 -0.07 -0.04 -0.03 1.03 1.10 1.22 1.24 1.30 1.31 1.44 1.45
0.8 of the way from C_2 to Y_2: -0.57 -0.52 -0.49 -0.47 -0.08 -0.08 -0.02 -0.02 1.07 1.13 1.22 1.23 1.27 1.29 1.41 1.44
0.2 of the way from Y_2 to Γ: -0.57 -0.52 -0.47 -0.45 -0.07 -0.06 -0.03 -0.03 1.10 1.16 1.19 1.25 1.25 1.29 1.38 1.43
0.4 of the way from Y_2 to Γ: -0.57 -0.51 -0.46 -0.44 -0.08 -0.07 -0.03 -0.02 1.11 1.16 1.20 1.25 1.25 1.29 1.37 1.43
0.6 of the way from Y_2 to Γ: -0.58 -0.51 -0.45 -0.43 -0.09 -0.08 -0.03 -0.02 1.12 1.16 1.22 1.25 1.25 1.29 1.35 1.43
0.8 of the way from Y_2 to Γ: -0.58 -0.51 -0.43 -0.42 -0.10 -0.08 -0.02 -0.02 1.12 1.15 1.23 1.25 1.26 1.29 1.33 1.42
The density of states per eV and atom, smeared by 0.1 eV, against the energy in eV from the valence top. An orbital's share counts only what lies in the atoms' spheres. Energies with no states are left out. Columns: total, O p, K s, K d, Cr d, Pd d.
-7.0: 0.02 0.01 0.00 0.00 0.00 0.00
-6.8: 0.43 0.21 0.00 0.00 0.09 0.05
-6.6: 0.86 0.43 0.00 0.00 0.17 0.10
-6.4: 0.73 0.37 0.00 0.00 0.15 0.07
-6.2: 0.19 0.10 0.00 0.00 0.04 0.02
-6.0: 0.25 0.11 0.00 0.00 0.06 0.01
-5.8: 0.90 0.41 0.01 0.00 0.22 0.04
-5.6: 1.15 0.53 0.01 0.00 0.30 0.04
-5.4: 0.88 0.41 0.00 0.00 0.22 0.03
-5.2: 0.70 0.33 0.00 0.00 0.15 0.04
-5.0: 0.50 0.25 0.00 0.00 0.07 0.04
-4.8: 0.54 0.26 0.00 0.00 0.05 0.07
-4.6: 0.61 0.30 0.00 0.00 0.04 0.08
-4.4: 0.84 0.44 0.01 0.00 0.05 0.10
-4.2: 0.99 0.55 0.00 0.01 0.04 0.10
-4.0: 0.83 0.47 0.00 0.00 0.02 0.08
-3.8: 0.70 0.40 0.00 0.00 0.01 0.07
-3.6: 0.76 0.43 0.00 0.00 0.01 0.09
-3.4: 0.64 0.36 0.00 0.00 0.01 0.08
-3.2: 0.37 0.21 0.00 0.00 0.00 0.05
-3.0: 0.62 0.39 0.00 0.00 0.01 0.06
-2.8: 1.06 0.70 0.00 0.01 0.01 0.08
-2.6: 0.90 0.62 0.00 0.00 0.01 0.05
-2.4: 0.74 0.52 0.00 0.00 0.00 0.04
-2.2: 0.27 0.16 0.00 0.00 0.00 0.04
-2.0: 0.07 0.04 0.00 0.00 0.00 0.01
-1.8: 0.14 0.07 0.00 0.00 0.00 0.04
-1.6: 0.27 0.04 0.00 0.00 0.01 0.18
-1.4: 0.89 0.12 0.00 0.00 0.02 0.60
-1.2: 0.88 0.14 0.00 0.00 0.02 0.58
-1.0: 0.17 0.03 0.00 0.00 0.00 0.11
-0.8: 0.15 0.03 0.00 0.00 0.00 0.08
-0.6: 0.63 0.12 0.00 0.00 0.02 0.33
-0.4: 0.34 0.07 0.00 0.00 0.01 0.18
-0.2: 0.48 0.17 0.00 0.00 0.01 0.21
0.0: 0.60 0.21 0.00 0.00 0.02 0.28
0.2: 0.02 0.01 0.00 0.00 0.00 0.01
0.8: 0.01 0.00 0.00 0.00 0.00 0.00
1.0: 0.33 0.07 0.00 0.00 0.17 0.03
1.2: 1.00 0.24 0.01 0.00 0.56 0.07
1.4: 0.76 0.19 0.00 0.00 0.44 0.04
1.6: 0.14 0.04 0.00 0.00 0.08 0.01
1.8: 0.36 0.09 0.00 0.00 0.11 0.10
2.0: 0.31 0.08 0.00 0.00 0.09 0.09
2.2: 0.25 0.07 0.00 0.00 0.08 0.07
2.4: 0.20 0.06 0.00 0.00 0.07 0.04
2.6: 0.38 0.09 0.00 0.00 0.20 0.01
2.8: 0.65 0.15 0.01 0.00 0.33 0.01
3.0: 0.64 0.17 0.01 0.00 0.32 0.01
3.2: 0.49 0.13 0.01 0.00 0.25 0.01
3.4: 0.06 0.02 0.00 0.00 0.03 0.01
3.6: 0.42 0.13 0.00 0.00 0.13 0.09
3.8: 0.52 0.17 0.00 0.00 0.15 0.11
4.0: 0.14 0.05 0.00 0.00 0.03 0.04
4.2: 0.02 0.00 0.00 0.00 0.00 0.00
4.4: 0.01 0.00 0.00 0.00 0.00 0.00
4.6: 0.01 0.00 0.00 0.00 0.00 0.00
4.8: 0.04 0.00 0.01 0.00 0.00 0.00
5.0: 0.05 0.00 0.02 0.00 0.00 0.00
5.2: 0.08 0.01 0.02 0.00 0.00 0.00
5.4: 0.08 0.01 0.02 0.00 0.00 0.00
5.6: 0.09 0.01 0.02 0.00 0.00 0.00
5.8: 0.06 0.01 0.01 0.00 0.00 0.00
6.0: 0.13 0.02 0.02 0.01 0.00 0.00
6.2: 0.17 0.02 0.03 0.01 0.00 0.00
6.4: 0.20 0.03 0.03 0.02 0.00 0.01
6.6: 0.25 0.03 0.03 0.02 0.00 0.01
6.8: 0.27 0.03 0.03 0.04 0.00 0.01
7.0: 0.41 0.04 0.03 0.10 0.00 0.01
7.2: 0.50 0.05 0.03 0.14 0.01 0.01
7.4: 0.57 0.06 0.05 0.17 0.01 0.01
7.6: 0.61 0.06 0.06 0.20 0.01 0.01
7.8: 0.65 0.06 0.06 0.23 0.01 0.01
8.0: 0.50 0.04 0.04 0.18 0.01 0.00
8.2: 0.66 0.05 0.05 0.24 0.01 0.01
8.4: 0.55 0.04 0.04 0.22 0.01 0.00
8.6: 0.53 0.04 0.04 0.22 0.00 0.00
8.8: 0.49 0.04 0.02 0.21 0.00 0.01
9.0: 0.53 0.04 0.02 0.23 0.01 0.01
9.2: 0.53 0.04 0.02 0.24 0.01 0.01
9.4: 0.66 0.05 0.03 0.31 0.01 0.01
9.6: 0.68 0.05 0.04 0.34 0.01 0.01
9.8: 0.61 0.04 0.03 0.31 0.01 0.00
10.0: 0.71 0.05 0.03 0.39 0.01 0.00
10.2: 0.76 0.05 0.03 0.44 0.01 0.00
10.4: 0.83 0.05 0.04 0.50 0.01 0.00
10.6: 0.69 0.04 0.03 0.42 0.00 0.00

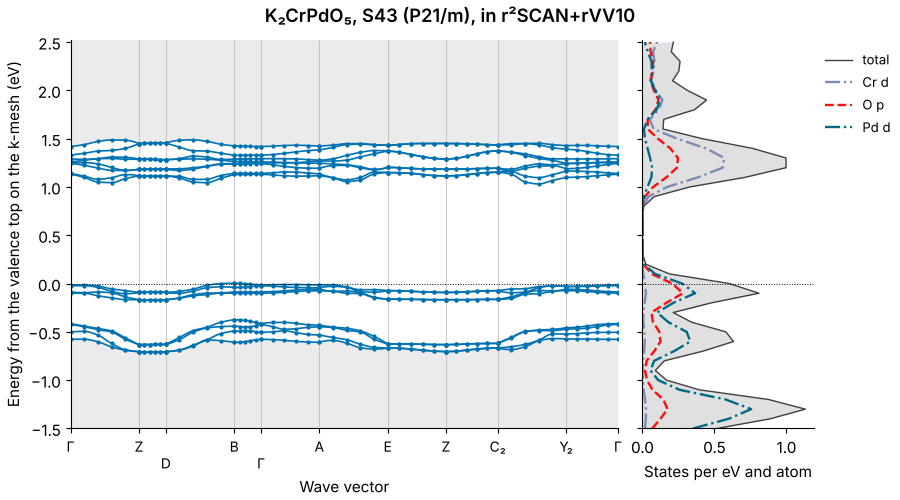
Bands and density of states of S43, in its cell of 36 atoms. The gap is 1.03 eV and indirect. The valence top lies at k = (0.00, 0.00, 0.50) in the calculated cell's axes with most weight on Pd d, and the conduction bottom at k = (0.25, 0.33, 0.00) in the calculated cell's axes with most on Cr d. Dots are calculated levels and lines join them in order of energy; only 16 bands round the valence top were kept, and any others lie in the grey areas.

S5, an ordered state, has 36 atoms in the cell that was calculated.
Its relaxation, from the learned potential's structure, with the volume in Å³/atom, the pressure in GPa, the largest force in eV/Å and the energy in meV/atom above the last step's:
17.443 -0.81 0.395 +1.26
17.096 -0.44 0.382 +0.89
17.037 +0.21 0.051 +0.06
17.153 -0.01 0.047 +0.02
17.108 -0.03 0.006 -0.01
17.047 +0.04 0.015 0.00
Relaxed:
P21; a 8.454, b 5.484, c 13.503, α 90.0, β 101.4, γ 90.0
K 2a 0.591 0.439 0.096
K 2a 0.122 0.522 0.135
K 2a 0.682 0.194 0.563
K 2a 0.289 0.256 0.671
Cr 2a 0.414 0.172 0.281
Cr 2a 0.141 0.477 0.892
Pd 2a 0.000 0.461 0.497
Pd 2a 0.033 0.187 0.325
O 2a 0.506 0.543 0.805
O 2a 0.215 0.113 0.255
O 2a 0.505 0.561 0.608
O 2a 0.874 0.205 0.193
O 2a 0.702 0.027 0.017
O 2a 0.159 0.219 0.835
O 2a 0.020 0.967 0.060
O 2a 0.862 0.212 0.410
O 2a 0.162 0.206 0.467
O 2a 0.439 0.470 0.277
K has 6 or 7 O at 2.63–3.16 Å; Cr has 4 O at 1.62–1.69 Å; Pd has 4 O at 2.00–2.06 Å.
By those neighbours, the K polyhedra share corners, edges and faces with one another and form a three-dimensional network; no two Cr share an anion; the Pd polyhedra share edges with one another and form chains. All the bonds between cations and anions together form a three-dimensional network.

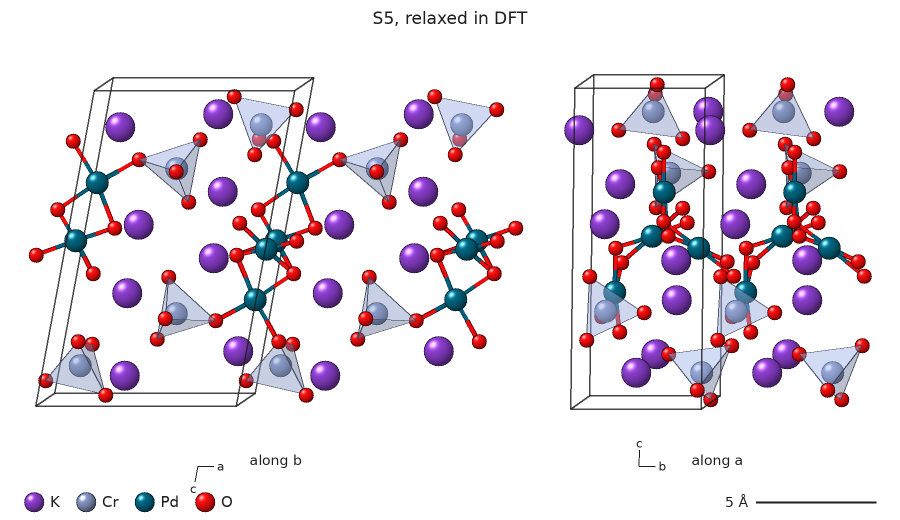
S5, relaxed in DFT, seen along b (left) and along a (right), with its conventional cell outlined. Polyhedra are drawn round Cr, and the bonds of K are left out.

Volume 17.05 Å³/atom. Energy +15.3 meV/atom above DFT's lowest, where the learned potential had +3.5 above its own lowest of these.
On the final k-mesh, 4×3×2, the largest force is 0.015 eV/Å.
The gap is 0.75 eV, and direct to within 0.005 eV.
The valence top lies at k = (0.000, 0.000, 0.500) in the calculated cell's axes, and is 82% Pd d and 16% O p. Its inverse masses along x, y and z are 0.00, 2.02 and 0.00 per electron mass.
The conduction bottom lies at k = (0.250, 0.333, 0.000) in the calculated cell's axes, and is 44% Cr d, 26% O p and 24% Pd d. Its inverse masses along x, y and z are 0.16, 0.02 and 0.18 per electron mass.
The relaxation and the bands in r²SCAN+rVV10 took 4852 s on 16 CPU cores (AMD EPYC).
In our DFT code, on that code's own k-mesh, r²SCAN without rVV10 gives a gap of 0.73 eV and the hybrid with 18.6% exact exchange 2.37 eV. That share is 1/ε∞, with ε∞ = 5.39 from r²SCAN's linear response for S43, since this one's own ε∞ wasn't calculated. Adding the shift gives 2.39 eV.
The density of states per eV and atom, smeared by 0.1 eV, against the energy in eV from the valence top. An orbital's share counts only what lies in the atoms' spheres. Energies with no states are left out. Columns: total, O p, K d, Cr d, Pd d.
-7.4: 0.01 0.00 0.00 0.00 0.00
-7.2: 0.08 0.03 0.00 0.00 0.02
-7.0: 0.16 0.07 0.00 0.01 0.04
-6.8: 0.46 0.21 0.00 0.06 0.10
-6.6: 0.48 0.22 0.00 0.06 0.08
-6.4: 0.30 0.13 0.00 0.03 0.05
-6.2: 0.38 0.15 0.00 0.02 0.09
-6.0: 0.69 0.30 0.00 0.11 0.10
-5.8: 1.25 0.57 0.00 0.31 0.08
-5.6: 1.62 0.75 0.00 0.44 0.06
-5.4: 1.35 0.62 0.00 0.35 0.06
-5.2: 0.66 0.31 0.00 0.14 0.04
-5.0: 0.45 0.21 0.00 0.06 0.05
-4.8: 0.49 0.25 0.00 0.04 0.05
-4.6: 0.65 0.37 0.00 0.03 0.05
-4.4: 0.55 0.31 0.00 0.02 0.05
-4.2: 0.60 0.34 0.00 0.02 0.06
-4.0: 1.01 0.61 0.01 0.02 0.05
-3.8: 0.87 0.53 0.00 0.01 0.05
-3.6: 0.70 0.44 0.00 0.01 0.04
-3.4: 0.41 0.21 0.00 0.00 0.09
-3.2: 0.66 0.30 0.00 0.01 0.18
-3.0: 0.82 0.45 0.00 0.01 0.15
-2.8: 1.06 0.67 0.01 0.01 0.12
-2.6: 0.99 0.65 0.01 0.00 0.09
-2.4: 0.63 0.41 0.00 0.00 0.06
-2.2: 0.44 0.13 0.00 0.00 0.22
-2.0: 0.67 0.11 0.00 0.00 0.42
-1.8: 0.65 0.13 0.00 0.01 0.40
-1.6: 0.46 0.12 0.00 0.01 0.25
-1.4: 0.39 0.11 0.00 0.01 0.20
-1.2: 0.15 0.04 0.00 0.00 0.08
-1.0: 0.38 0.08 0.00 0.01 0.23
-0.8: 0.21 0.04 0.00 0.00 0.13
-0.6: 0.17 0.03 0.00 0.00 0.11
-0.4: 0.19 0.04 0.00 0.00 0.13
-0.2: 0.02 0.00 0.00 0.00 0.01
0.0: 0.06 0.01 0.00 0.00 0.04
0.2: 0.01 0.00 0.00 0.00 0.01
0.6: 0.07 0.02 0.00 0.03 0.01
0.8: 0.41 0.10 0.00 0.17 0.08
1.0: 0.29 0.07 0.00 0.16 0.02
1.2: 0.91 0.22 0.00 0.55 0.02
1.4: 0.56 0.14 0.00 0.31 0.03
1.6: 0.36 0.11 0.00 0.05 0.15
1.8: 0.48 0.15 0.00 0.10 0.17
2.0: 0.27 0.08 0.00 0.07 0.08
2.2: 0.01 0.00 0.00 0.00 0.00
2.6: 0.26 0.06 0.00 0.13 0.00
2.8: 0.87 0.21 0.01 0.43 0.01
3.0: 0.97 0.26 0.01 0.47 0.02
3.2: 0.95 0.27 0.01 0.44 0.03
3.4: 0.28 0.08 0.00 0.13 0.01
3.6: 0.01 0.00 0.00 0.00 0.00
3.8: 0.12 0.02 0.00 0.01 0.01
4.0: 0.34 0.05 0.01 0.02 0.04
4.2: 0.08 0.01 0.00 0.00 0.01
4.6: 0.02 0.00 0.00 0.00 0.00
4.8: 0.07 0.01 0.00 0.00 0.00
5.0: 0.12 0.01 0.00 0.00 0.00
5.2: 0.12 0.01 0.01 0.00 0.00
5.4: 0.22 0.02 0.01 0.00 0.01
5.6: 0.23 0.02 0.02 0.00 0.01
5.8: 0.26 0.03 0.03 0.00 0.01
6.0: 0.32 0.03 0.04 0.00 0.01
6.2: 0.33 0.03 0.05 0.00 0.01
6.4: 0.33 0.03 0.06 0.00 0.01
6.6: 0.27 0.03 0.05 0.00 0.01
6.8: 0.39 0.03 0.09 0.00 0.01
7.0: 0.48 0.04 0.13 0.00 0.01
7.2: 0.36 0.03 0.10 0.00 0.00

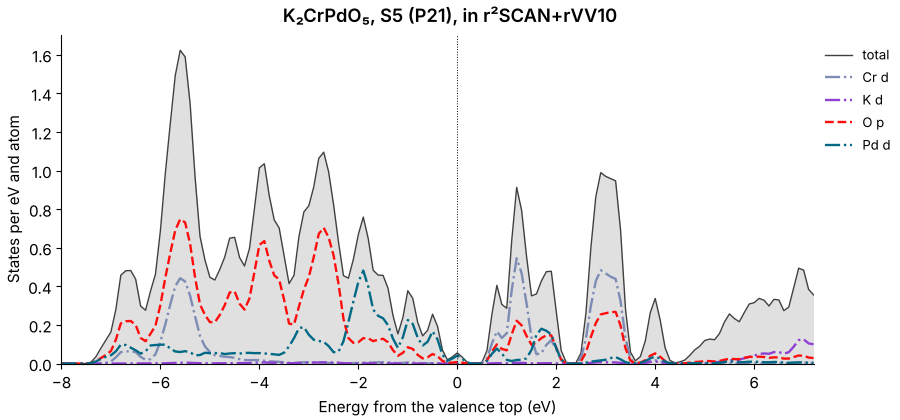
Density of states of S5, smeared by 0.1 eV. The gap on the k-mesh is 0.75 eV. The valence top has most weight on Pd d, and the conduction bottom on Cr d. No bands along a path were calculated for this cell of 36 atoms.

S6, an ordered state, has 36 atoms in the cell that was calculated.
Its relaxation, from the learned potential's structure, with the volume in Å³/atom, the pressure in GPa, the largest force in eV/Å and the energy in meV/atom above the last step's:
17.231 -0.78 0.361 +1.27
16.888 -0.32 0.358 +1.09
16.902 +0.21 0.043 +0.21
16.958 +0.07 0.074 +0.11
16.934 -0.04 0.032 +0.05
16.872 -0.01 0.035 0.00
Relaxed:
P1; a 5.483, b 8.396, c 13.447, α 100.7, β 90.7, γ 92.7
K 0.288 0.909 0.904
K 0.894 0.650 0.141
K 0.327 0.381 0.866
K 0.793 0.128 0.039
K 0.929 0.828 0.443
K 0.489 0.773 0.672
K 0.889 0.208 0.316
K 0.463 0.172 0.563
Cr 0.444 0.911 0.278
Cr 0.940 0.081 0.731
Cr 0.811 0.639 0.894
Cr 0.307 0.366 0.110
Pd 0.218 0.492 0.497
Pd 0.718 0.495 0.501
Pd 0.488 0.529 0.324
Pd 0.971 0.463 0.675
O 0.810 0.995 0.623
O 0.562 0.996 0.189
O 0.525 0.717 0.255
O 0.235 0.051 0.731
O 0.566 0.999 0.387
O 0.812 0.010 0.824
O 0.542 0.373 0.193
O 0.030 0.625 0.806
O 0.049 0.353 0.167
O 0.548 0.655 0.840
O 0.880 0.799 0.981
O 0.314 0.529 0.062
O 0.799 0.479 0.945
O 0.322 0.208 0.017
O 0.989 0.633 0.589
O 0.476 0.657 0.467
O 0.955 0.330 0.533
O 0.460 0.356 0.409
O 0.146 0.919 0.280
O 0.905 0.281 0.750
K has 5 to 7 O at 2.58–3.17 Å (uncounted ones from 3.14); Cr has 4 O at 1.62–1.69 Å; Pd has 4 O at 1.98–2.06 Å.
By those neighbours, the K polyhedra share corners, edges and faces with one another and form a three-dimensional network; no two Cr share an anion; the Pd polyhedra share edges with one another and form chains. All the bonds between cations and anions together form a three-dimensional network.

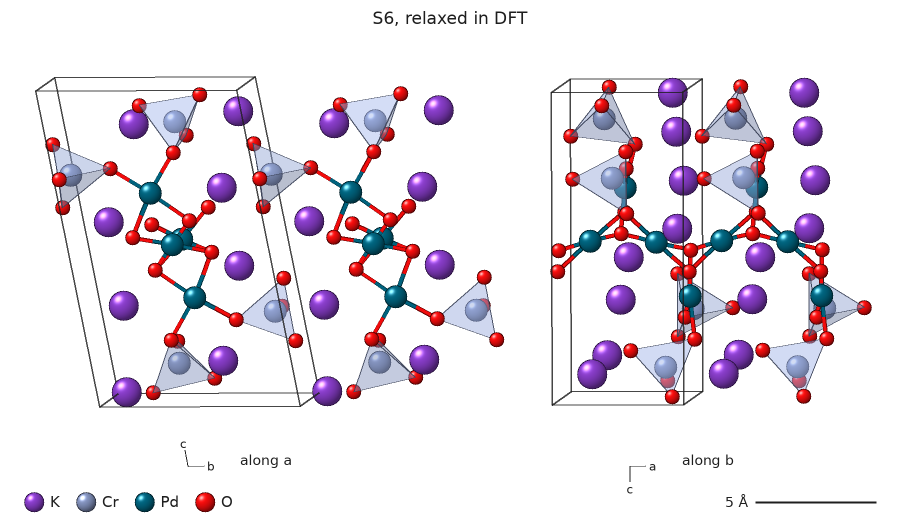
S6, relaxed in DFT, seen along a (left) and along b (right), with its conventional cell outlined. Polyhedra are drawn round Cr, and the bonds of K are left out.

Volume 16.87 Å³/atom. Energy +14.9 meV/atom above DFT's lowest, where the learned potential had +3.9 above its own lowest of these.
On the final k-mesh, 4×3×2, the largest force is 0.036 eV/Å.
The gap is 0.64 eV, and the smallest direct one 0.68 eV.
The valence top lies at k = (0.000, 0.000, 0.000) in the calculated cell's axes, and is 82% Pd d and 16% O p. Its inverse masses along x, y and z are 2.02, 0.01 and 0.00 per electron mass.
The conduction bottom lies at k = (0.500, 0.333, 0.000) in the calculated cell's axes, and is 48% Cr d, 26% O p and 20% Pd d. Its inverse masses along x, y and z are 0.08, 0.24 and 0.04 per electron mass.
The relaxation and the bands in r²SCAN+rVV10 took 5162 s on 16 CPU cores (AMD EPYC).
In our DFT code, on that code's own k-mesh, r²SCAN without rVV10 gives a gap of 0.63 eV and the hybrid with 18.6% exact exchange 2.24 eV. That share is 1/ε∞, with ε∞ = 5.39 from r²SCAN's linear response for S43, since this one's own ε∞ wasn't calculated. Adding the shift gives 2.26 eV.
The density of states per eV and atom, smeared by 0.1 eV, against the energy in eV from the valence top. An orbital's share counts only what lies in the atoms' spheres. Energies with no states are left out. Columns: total, O p, K d, Cr d, Pd d.
-7.4: 0.01 0.01 0.00 0.00 0.00
-7.2: 0.12 0.04 0.00 0.01 0.03
-7.0: 0.26 0.12 0.00 0.03 0.06
-6.8: 0.35 0.16 0.00 0.04 0.08
-6.6: 0.41 0.18 0.00 0.05 0.07
-6.4: 0.35 0.15 0.00 0.04 0.06
-6.2: 0.47 0.20 0.00 0.05 0.10
-6.0: 0.87 0.39 0.00 0.18 0.09
-5.8: 1.22 0.56 0.00 0.29 0.08
-5.6: 1.40 0.65 0.00 0.38 0.06
-5.4: 1.30 0.60 0.00 0.34 0.06
-5.2: 0.69 0.32 0.00 0.15 0.05
-5.0: 0.46 0.22 0.00 0.06 0.06
-4.8: 0.56 0.30 0.00 0.04 0.06
-4.6: 0.63 0.36 0.00 0.03 0.05
-4.4: 0.56 0.32 0.00 0.02 0.05
-4.2: 0.74 0.43 0.00 0.02 0.06
-4.0: 0.84 0.51 0.01 0.02 0.05
-3.8: 0.90 0.55 0.01 0.01 0.06
-3.6: 0.57 0.35 0.00 0.01 0.04
-3.4: 0.52 0.26 0.00 0.00 0.11
-3.2: 0.70 0.33 0.00 0.01 0.18
-3.0: 0.82 0.46 0.00 0.01 0.14
-2.8: 1.03 0.64 0.01 0.01 0.13
-2.6: 0.79 0.52 0.00 0.00 0.07
-2.4: 0.68 0.44 0.00 0.00 0.08
-2.2: 0.50 0.17 0.00 0.00 0.22
-2.0: 0.67 0.12 0.00 0.00 0.42
-1.8: 0.65 0.13 0.00 0.01 0.40
-1.6: 0.43 0.12 0.00 0.01 0.23
-1.4: 0.40 0.12 0.00 0.01 0.20
-1.2: 0.15 0.04 0.00 0.00 0.08
-1.0: 0.37 0.09 0.00 0.01 0.22
-0.8: 0.20 0.04 0.00 0.00 0.12
-0.6: 0.18 0.03 0.00 0.00 0.12
-0.4: 0.20 0.04 0.00 0.00 0.13
-0.2: 0.02 0.00 0.00 0.00 0.01
0.0: 0.06 0.01 0.00 0.00 0.04
0.2: 0.01 0.00 0.00 0.00 0.01
0.4: 0.01 0.00 0.00 0.00 0.00
0.6: 0.16 0.04 0.00 0.07 0.03
0.8: 0.33 0.08 0.00 0.15 0.05
1.0: 0.51 0.12 0.00 0.29 0.02
1.2: 0.67 0.17 0.00 0.40 0.02
1.4: 0.56 0.14 0.00 0.31 0.03
1.6: 0.38 0.11 0.00 0.06 0.15
1.8: 0.45 0.14 0.00 0.08 0.17
2.0: 0.25 0.08 0.00 0.06 0.08
2.2: 0.01 0.00 0.00 0.00 0.00
2.4: 0.04 0.01 0.00 0.02 0.00
2.6: 0.49 0.11 0.00 0.24 0.01
2.8: 0.76 0.19 0.01 0.38 0.01
3.0: 0.96 0.26 0.01 0.46 0.02
3.2: 0.85 0.24 0.01 0.40 0.02
3.4: 0.23 0.06 0.00 0.10 0.01
3.6: 0.04 0.01 0.00 0.01 0.00
3.8: 0.21 0.03 0.01 0.01 0.02
4.0: 0.22 0.03 0.01 0.01 0.02
4.2: 0.07 0.01 0.00 0.00 0.01
4.6: 0.03 0.00 0.00 0.00 0.00
4.8: 0.12 0.01 0.00 0.00 0.00
5.0: 0.16 0.01 0.01 0.00 0.00
5.2: 0.17 0.02 0.01 0.00 0.00
5.4: 0.21 0.02 0.02 0.00 0.01
5.6: 0.24 0.02 0.03 0.00 0.01
5.8: 0.19 0.02 0.02 0.00 0.01
6.0: 0.17 0.02 0.02 0.00 0.01
6.2: 0.30 0.03 0.04 0.00 0.01
6.4: 0.39 0.04 0.07 0.00 0.01
6.6: 0.38 0.03 0.08 0.00 0.01
6.8: 0.35 0.03 0.08 0.00 0.01
7.0: 0.38 0.03 0.10 0.00 0.00
7.2: 0.45 0.03 0.14 0.00 0.00

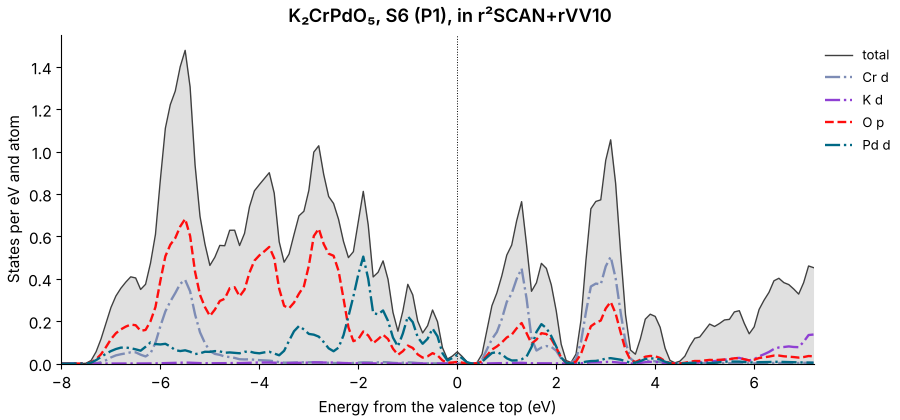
Density of states of S6, smeared by 0.1 eV. The gap on the k-mesh is 0.64 eV. The valence top has most weight on Pd d, and the conduction bottom on Cr d. No bands along a path were calculated for this cell of 36 atoms.

S7, an ordered state, has 36 atoms in the cell that was calculated.
Its relaxation, from the learned potential's structure, with the volume in Å³/atom, the pressure in GPa, the largest force in eV/Å and the energy in meV/atom above the last step's:
17.030 -0.79 0.353 +1.05
16.692 -0.35 0.352 +0.88
16.742 +0.12 0.032 +0.02
16.817 -0.01 0.023 0.00
Relaxed:
P21; a 8.410, b 5.574, c 13.225, α 90.0, β 102.4, γ 90.0
K 2a 0.650 0.009 0.011
K 2a 0.135 0.059 0.152
K 2a 0.319 0.218 0.444
K 2a 0.294 0.738 0.682
Cr 2a 0.418 0.679 0.282
Cr 2a 0.133 0.000 0.901
Pd 2a 0.003 0.958 0.498
Pd 2a 0.036 0.690 0.323
O 2a 0.502 0.081 0.812
O 2a 0.218 0.611 0.252
O 2a 0.496 0.043 0.611
O 2a 0.884 0.731 0.182
O 2a 0.705 0.534 0.004
O 2a 0.150 0.751 0.841
O 2a 0.028 0.483 0.049
O 2a 0.863 0.714 0.406
O 2a 0.163 0.698 0.471
O 2a 0.434 0.971 0.294
K has 5 to 7 O at 2.58–3.08 Å; Cr has 4 O at 1.62–1.68 Å; Pd has 4 O at 2.01–2.07 Å.
By those neighbours, the K polyhedra share corners, edges and faces with one another and form a three-dimensional network; no two Cr share an anion; the Pd polyhedra share edges with one another and form chains. All the bonds between cations and anions together form a three-dimensional network.

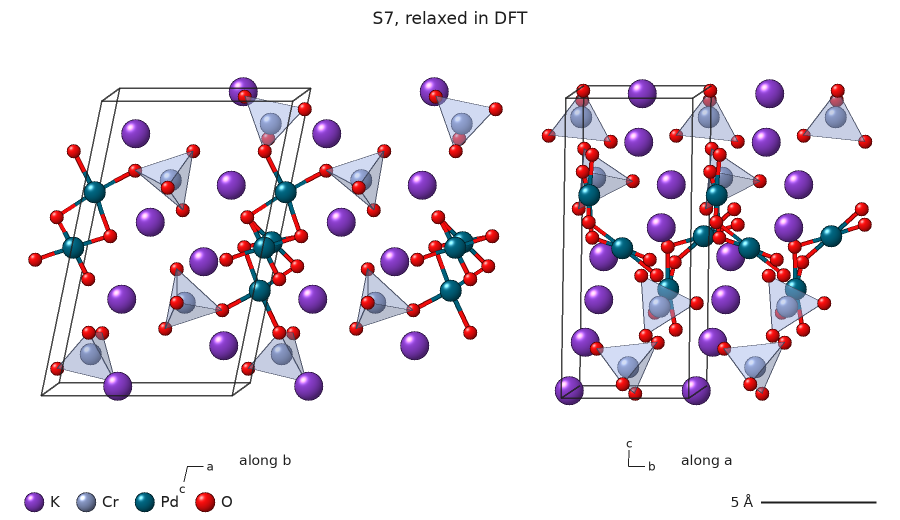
S7, relaxed in DFT, seen along b (left) and along a (right), with its conventional cell outlined. Polyhedra are drawn round Cr, and the bonds of K are left out.

Volume 16.82 Å³/atom. Energy +14.6 meV/atom above DFT's lowest, where the learned potential had +4.6 above its own lowest of these.
On the final k-mesh, 4×3×2, the largest force is 0.018 eV/Å.
The gap is 0.79 eV, and direct to within 0.005 eV.
The valence top lies at k = (0.000, 0.000, 0.500) in the calculated cell's axes, and is 82% Pd d and 16% O p. Its inverse masses along x, y and z are 0.02, 1.83 and 0.00 per electron mass.
The conduction bottom lies at k = (0.000, 0.333, 0.000) in the calculated cell's axes, and is 46% Cr d, 26% O p and 22% Pd d. Its inverse masses along x, y and z are 0.10, 0.06 and 0.32 per electron mass.
The relaxation and the bands in r²SCAN+rVV10 took 6326 s on 16 CPU cores (AMD EPYC).
In our DFT code, on that code's own k-mesh, r²SCAN without rVV10 gives a gap of 0.78 eV and the hybrid with 18.6% exact exchange 2.43 eV. That share is 1/ε∞, with ε∞ = 5.39 from r²SCAN's linear response for S43, since this one's own ε∞ wasn't calculated. Adding the shift gives 2.44 eV.
The density of states per eV and atom, smeared by 0.1 eV, against the energy in eV from the valence top. An orbital's share counts only what lies in the atoms' spheres. Energies with no states are left out. Columns: total, O p, K d, Cr d, Pd d.
-7.2: 0.01 0.00 0.00 0.00 0.00
-7.0: 0.10 0.04 0.00 0.00 0.03
-6.8: 0.23 0.10 0.00 0.02 0.05
-6.6: 0.57 0.26 0.00 0.08 0.11
-6.4: 0.44 0.20 0.00 0.07 0.06
-6.2: 0.25 0.10 0.00 0.02 0.05
-6.0: 0.60 0.26 0.00 0.09 0.10
-5.8: 1.03 0.47 0.00 0.23 0.09
-5.6: 1.60 0.74 0.00 0.42 0.08
-5.4: 1.60 0.73 0.01 0.43 0.07
-5.2: 0.78 0.36 0.00 0.18 0.04
-5.0: 0.49 0.23 0.00 0.07 0.06
-4.8: 0.47 0.24 0.00 0.04 0.06
-4.6: 0.60 0.34 0.00 0.03 0.05
-4.4: 0.64 0.37 0.00 0.02 0.05
-4.2: 0.49 0.27 0.00 0.01 0.05
-4.0: 0.92 0.55 0.01 0.02 0.06
-3.8: 1.05 0.65 0.01 0.02 0.05
-3.6: 0.60 0.37 0.00 0.01 0.04
-3.4: 0.46 0.28 0.00 0.00 0.03
-3.2: 0.54 0.25 0.00 0.00 0.14
-3.0: 0.74 0.37 0.00 0.01 0.18
-2.8: 0.89 0.52 0.00 0.01 0.14
-2.6: 1.13 0.72 0.01 0.00 0.12
-2.4: 0.93 0.64 0.01 0.00 0.06
-2.2: 0.34 0.16 0.00 0.00 0.10
-2.0: 0.54 0.11 0.00 0.00 0.32
-1.8: 0.82 0.14 0.00 0.01 0.52
-1.6: 0.48 0.11 0.00 0.01 0.29
-1.4: 0.40 0.11 0.00 0.01 0.21
-1.2: 0.26 0.07 0.00 0.00 0.14
-1.0: 0.21 0.04 0.00 0.00 0.13
-0.8: 0.36 0.08 0.00 0.01 0.21
-0.6: 0.17 0.03 0.00 0.00 0.11
-0.4: 0.24 0.05 0.00 0.00 0.16
-0.2: 0.08 0.02 0.00 0.00 0.05
0.0: 0.06 0.01 0.00 0.00 0.04
0.2: 0.01 0.00 0.00 0.00 0.01
0.6: 0.02 0.00 0.00 0.01 0.00
0.8: 0.34 0.08 0.00 0.14 0.06
1.0: 0.28 0.07 0.00 0.13 0.04
1.2: 0.80 0.19 0.00 0.48 0.01
1.4: 0.75 0.19 0.00 0.45 0.02
1.6: 0.21 0.06 0.00 0.04 0.08
1.8: 0.40 0.12 0.00 0.05 0.17
2.0: 0.47 0.15 0.00 0.11 0.16
2.2: 0.06 0.02 0.00 0.02 0.02
2.6: 0.17 0.04 0.00 0.09 0.00
2.8: 0.56 0.13 0.00 0.28 0.01
3.0: 1.23 0.33 0.01 0.60 0.02
3.2: 1.07 0.30 0.01 0.51 0.03
3.4: 0.28 0.08 0.00 0.13 0.01
3.6: 0.01 0.00 0.00 0.00 0.00
3.8: 0.03 0.00 0.00 0.00 0.00
4.0: 0.25 0.04 0.01 0.01 0.03
4.2: 0.25 0.04 0.01 0.01 0.03
4.4: 0.02 0.00 0.00 0.00 0.00
4.6: 0.01 0.00 0.00 0.00 0.00
4.8: 0.04 0.01 0.00 0.00 0.00
5.0: 0.10 0.01 0.00 0.00 0.00
5.2: 0.11 0.01 0.01 0.00 0.00
5.4: 0.17 0.01 0.01 0.00 0.01
5.6: 0.25 0.03 0.02 0.00 0.01
5.8: 0.23 0.03 0.02 0.00 0.01
6.0: 0.23 0.03 0.02 0.00 0.01
6.2: 0.18 0.02 0.02 0.00 0.01
6.4: 0.36 0.04 0.06 0.00 0.01
6.6: 0.32 0.03 0.06 0.00 0.01
6.8: 0.47 0.04 0.12 0.00 0.01
7.0: 0.52 0.04 0.14 0.00 0.01
7.2: 0.44 0.03 0.11 0.00 0.01

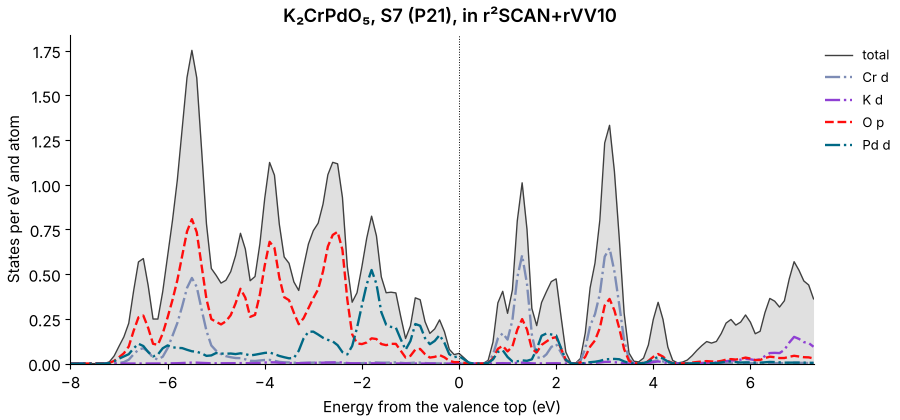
Density of states of S7, smeared by 0.1 eV. The gap on the k-mesh is 0.79 eV. The valence top has most weight on Pd d, and the conduction bottom on Cr d. No bands along a path were calculated for this cell of 36 atoms.

S8, an ordered state, has 36 atoms in the cell that was calculated.
Its relaxation, from the learned potential's structure, with the volume in Å³/atom, the pressure in GPa, the largest force in eV/Å and the energy in meV/atom above the last step's:
16.953 -0.80 0.386 +1.10
16.616 -0.28 0.389 +0.97
16.695 +0.11 0.041 +0.01
16.744 -0.04 0.031 0.00
Relaxed:
P1; a 5.528, b 8.344, c 13.240, α 80.9, β 89.3, γ 88.3
K 0.293 0.878 0.551
K 0.768 0.649 0.366
K 0.286 0.361 0.644
K 0.841 0.153 0.476
K 0.245 0.159 0.947
K 0.252 0.754 0.828
K 0.799 0.207 0.195
K 0.772 0.827 0.059
Cr 0.237 0.913 0.236
Cr 0.776 0.061 0.761
Cr 0.814 0.621 0.618
Cr 0.344 0.372 0.395
Pd 0.473 0.485 0.014
Pd 0.973 0.485 0.003
Pd 0.183 0.531 0.183
Pd 0.685 0.437 0.834
O 0.994 0.086 0.675
O 0.120 0.997 0.328
O 0.150 0.720 0.256
O 0.571 0.948 0.725
O 0.124 0.999 0.126
O 0.631 0.239 0.771
O 0.109 0.380 0.315
O 0.070 0.640 0.674
O 0.600 0.363 0.334
O 0.838 0.464 0.559
O 0.760 0.785 0.535
O 0.339 0.533 0.451
O 0.589 0.590 0.705
O 0.328 0.210 0.483
O 0.711 0.617 0.918
O 0.214 0.653 0.039
O 0.729 0.316 0.978
O 0.218 0.353 0.099
O 0.534 0.919 0.232
O 0.894 0.983 0.872
K has 4 to 8 O at 2.58–3.11 Å (uncounted ones from 3.15); Cr has 4 O at 1.62–1.69 Å; Pd has 4 O at 1.98–2.07 Å.
By those neighbours, the K polyhedra share corners, edges and faces with one another and form a three-dimensional network; no two Cr share an anion; the Pd polyhedra share edges with one another and form chains. All the bonds between cations and anions together form a three-dimensional network.

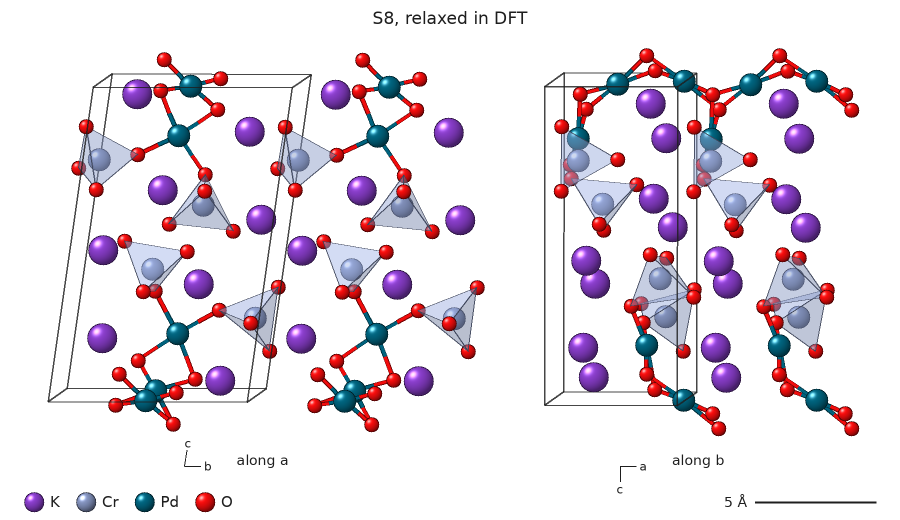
S8, relaxed in DFT, seen along a (left) and along b (right), with its conventional cell outlined. Polyhedra are drawn round Cr, and the bonds of K are left out.

Volume 16.74 Å³/atom. Energy +15.5 meV/atom above DFT's lowest, where the learned potential had +4.8 above its own lowest of these.
On the final k-mesh, 4×3×2, the largest force is 0.036 eV/Å.
The gap is 0.79 eV, and direct.
The valence top lies at k = (0.000, 0.333, 0.000) in the calculated cell's axes, and is 82% Pd d and 16% O p. Its inverse masses along x, y and z are 1.84, 0.01 and 0.01 per electron mass.
The conduction bottom lies at k = (0.000, 0.333, 0.000) in the calculated cell's axes, and is 46% Cr d, 26% O p and 23% Pd d. Its inverse masses along x, y and z are 0.05, 0.06 and 0.09 per electron mass.
The relaxation and the bands in r²SCAN+rVV10 took 7046 s on 16 CPU cores (AMD EPYC).
In our DFT code, on that code's own k-mesh, r²SCAN without rVV10 gives a gap of 0.78 eV and the hybrid with 18.6% exact exchange 2.42 eV. That share is 1/ε∞, with ε∞ = 5.39 from r²SCAN's linear response for S43, since this one's own ε∞ wasn't calculated. Adding the shift gives 2.43 eV.
The density of states per eV and atom, smeared by 0.1 eV, against the energy in eV from the valence top. An orbital's share counts only what lies in the atoms' spheres. Energies with no states are left out. Columns: total, O p, K d, Cr d, Pd d.
-7.2: 0.05 0.02 0.00 0.00 0.01
-7.0: 0.19 0.08 0.00 0.01 0.05
-6.8: 0.43 0.20 0.00 0.05 0.09
-6.6: 0.27 0.12 0.00 0.03 0.05
-6.4: 0.46 0.21 0.00 0.06 0.07
-6.2: 0.38 0.16 0.00 0.03 0.09
-6.0: 0.61 0.27 0.00 0.10 0.09
-5.8: 1.10 0.50 0.00 0.24 0.09
-5.6: 1.59 0.74 0.00 0.44 0.06
-5.4: 1.42 0.65 0.00 0.37 0.06
-5.2: 0.77 0.36 0.00 0.18 0.04
-5.0: 0.50 0.24 0.00 0.07 0.06
-4.8: 0.50 0.26 0.00 0.04 0.06
-4.6: 0.69 0.38 0.00 0.04 0.06
-4.4: 0.52 0.29 0.00 0.02 0.05
-4.2: 0.58 0.32 0.00 0.02 0.06
-4.0: 0.95 0.57 0.01 0.02 0.06
-3.8: 0.98 0.60 0.01 0.01 0.05
-3.6: 0.66 0.42 0.00 0.01 0.03
-3.4: 0.41 0.23 0.00 0.00 0.05
-3.2: 0.60 0.26 0.00 0.00 0.17
-3.0: 0.76 0.38 0.00 0.01 0.18
-2.8: 0.89 0.51 0.00 0.01 0.15
-2.6: 0.93 0.61 0.01 0.00 0.08
-2.4: 0.93 0.66 0.01 0.00 0.04
-2.2: 0.40 0.18 0.00 0.00 0.13
-2.0: 0.55 0.10 0.00 0.00 0.34
-1.8: 0.73 0.14 0.00 0.01 0.46
-1.6: 0.52 0.12 0.00 0.01 0.31
-1.4: 0.46 0.13 0.00 0.01 0.24
-1.2: 0.20 0.06 0.00 0.00 0.10
-1.0: 0.26 0.06 0.00 0.00 0.15
-0.8: 0.31 0.07 0.00 0.00 0.19
-0.6: 0.16 0.03 0.00 0.00 0.10
-0.4: 0.24 0.05 0.00 0.00 0.16
-0.2: 0.08 0.01 0.00 0.00 0.05
0.0: 0.06 0.01 0.00 0.00 0.04
0.2: 0.01 0.00 0.00 0.00 0.01
0.6: 0.02 0.01 0.00 0.01 0.00
0.8: 0.35 0.08 0.00 0.15 0.06
1.0: 0.26 0.06 0.00 0.13 0.03
1.2: 0.86 0.21 0.00 0.52 0.02
1.4: 0.70 0.18 0.00 0.41 0.02
1.6: 0.26 0.07 0.00 0.04 0.10
1.8: 0.46 0.14 0.00 0.07 0.18
2.0: 0.39 0.12 0.00 0.08 0.13
2.2: 0.03 0.01 0.00 0.01 0.01
2.4: 0.02 0.01 0.00 0.01 0.00
2.6: 0.33 0.07 0.00 0.16 0.01
2.8: 0.57 0.14 0.00 0.28 0.01
3.0: 1.03 0.27 0.01 0.51 0.01
3.2: 1.00 0.28 0.01 0.48 0.03
3.4: 0.38 0.11 0.00 0.17 0.02
3.6: 0.08 0.01 0.00 0.01 0.01
3.8: 0.17 0.03 0.01 0.01 0.02
4.0: 0.18 0.03 0.01 0.01 0.02
4.2: 0.12 0.02 0.00 0.00 0.01
4.4: 0.01 0.00 0.00 0.00 0.00
4.6: 0.09 0.01 0.00 0.00 0.00
4.8: 0.15 0.01 0.01 0.00 0.00
5.0: 0.12 0.01 0.01 0.00 0.00
5.2: 0.13 0.01 0.01 0.00 0.00
5.4: 0.16 0.02 0.01 0.00 0.01
5.6: 0.20 0.02 0.02 0.00 0.01
5.8: 0.21 0.02 0.03 0.00 0.01
6.0: 0.22 0.02 0.03 0.00 0.01
6.2: 0.26 0.02 0.04 0.00 0.01
6.4: 0.31 0.03 0.05 0.00 0.01
6.6: 0.30 0.03 0.05 0.00 0.00
6.8: 0.29 0.03 0.06 0.00 0.00
7.0: 0.40 0.04 0.09 0.00 0.01
7.2: 0.43 0.04 0.11 0.00 0.01

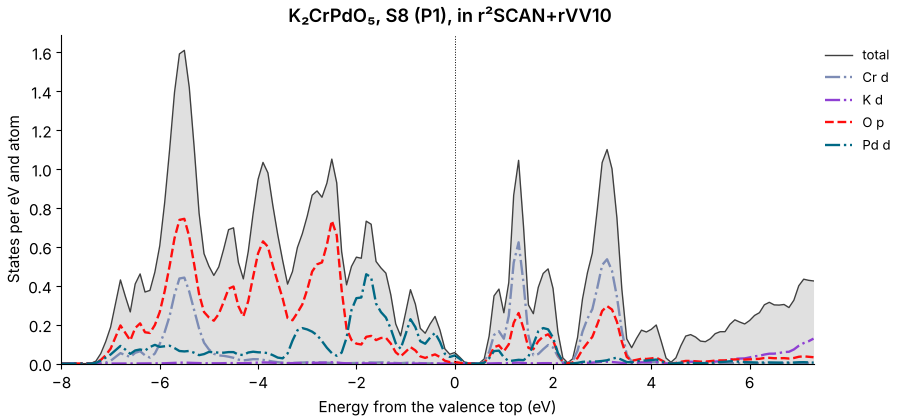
Density of states of S8, smeared by 0.1 eV. The gap on the k-mesh is 0.79 eV. The valence top has most weight on Pd d, and the conduction bottom on Cr d. No bands along a path were calculated for this cell of 36 atoms.

S9, an ordered state, has 36 atoms in the cell that was calculated.
Its relaxation, from the learned potential's structure, with the volume in Å³/atom, the pressure in GPa, the largest force in eV/Å and the energy in meV/atom above the last step's:
17.172 -0.79 0.376 +1.18
16.830 -0.33 0.377 +0.89
16.857 +0.10 0.047 +0.05
16.876 +0.04 0.030 0.00
Relaxed:
P1; a 5.507, b 8.342, c 13.525, α 102.0, β 91.1, γ 90.4
K 0.865 0.150 0.987
K 0.382 0.867 0.000
K 0.379 0.387 0.874
K 0.872 0.208 0.310
K 0.888 0.639 0.143
K 0.403 0.791 0.693
K 0.904 0.820 0.440
K 0.437 0.176 0.570
Cr 0.432 0.912 0.283
Cr 0.903 0.090 0.736
Cr 0.856 0.640 0.894
Cr 0.337 0.365 0.115
Pd 0.196 0.500 0.501
Pd 0.697 0.499 0.511
Pd 0.480 0.536 0.335
Pd 0.996 0.459 0.677
O 0.066 0.986 0.801
O 0.539 0.988 0.191
O 0.538 0.721 0.267
O 0.853 0.993 0.620
O 0.544 0.013 0.390
O 0.064 0.263 0.735
O 0.554 0.377 0.205
O 0.078 0.618 0.809
O 0.069 0.342 0.159
O 0.593 0.664 0.842
O 0.908 0.801 0.986
O 0.341 0.534 0.071
O 0.844 0.476 0.942
O 0.387 0.209 0.021
O 0.961 0.636 0.598
O 0.449 0.667 0.478
O 0.950 0.332 0.534
O 0.447 0.362 0.416
O 0.134 0.911 0.282
O 0.641 0.131 0.789
K has 5 to 7 O at 2.57–3.13 Å (uncounted ones from 3.10); Cr has 4 O at 1.62–1.69 Å; Pd has 4 O at 1.98–2.07 Å.
By those neighbours, the K polyhedra share corners, edges and faces with one another and form a three-dimensional network; no two Cr share an anion; the Pd polyhedra share edges with one another and form chains. All the bonds between cations and anions together form a three-dimensional network.

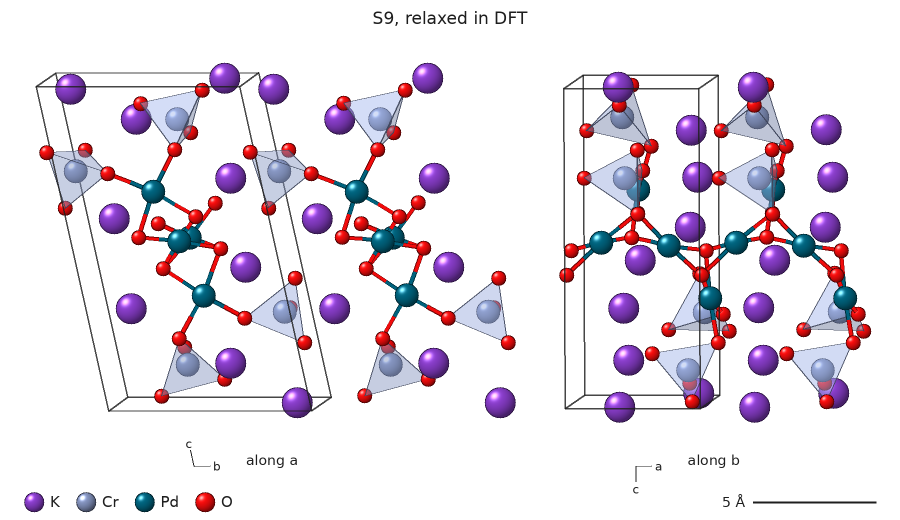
S9, relaxed in DFT, seen along a (left) and along b (right), with its conventional cell outlined. Polyhedra are drawn round Cr, and the bonds of K are left out.

Volume 16.88 Å³/atom. Energy +16.1 meV/atom above DFT's lowest, where the learned potential had +5.3 above its own lowest of these.
On the final k-mesh, 4×3×2, the largest force is 0.031 eV/Å.
The gap is 0.61 eV, and direct to within 0.005 eV.
The valence top lies at k = (0.000, 0.333, 0.000) in the calculated cell's axes, and is 82% Pd d and 16% O p. Its inverse masses along x, y and z are 1.91, 0.02 and 0.01 per electron mass.
The conduction bottom lies at k = (0.250, 0.333, 0.000) in the calculated cell's axes, and is 52% Cr d, 26% O p and 17% Pd d. Its inverse masses along x, y and z are 0.04, 0.06 and 0.19 per electron mass.
The relaxation and the bands in r²SCAN+rVV10 took 4910 s on 16 CPU cores (AMD EPYC).
In our DFT code, on that code's own k-mesh, r²SCAN without rVV10 gives a gap of 0.60 eV and the hybrid with 18.6% exact exchange 2.19 eV. That share is 1/ε∞, with ε∞ = 5.39 from r²SCAN's linear response for S43, since this one's own ε∞ wasn't calculated. Adding the shift gives 2.20 eV.
The density of states per eV and atom, smeared by 0.1 eV, against the energy in eV from the valence top. An orbital's share counts only what lies in the atoms' spheres. Energies with no states are left out. Columns: total, O p, K d, Cr d, Pd d.
-7.4: 0.01 0.00 0.00 0.00 0.00
-7.2: 0.09 0.04 0.00 0.00 0.03
-7.0: 0.31 0.13 0.00 0.03 0.07
-6.8: 0.55 0.25 0.00 0.08 0.10
-6.6: 0.40 0.18 0.00 0.07 0.05
-6.4: 0.25 0.11 0.00 0.03 0.04
-6.2: 0.64 0.28 0.00 0.11 0.09
-6.0: 1.02 0.46 0.00 0.22 0.09
-5.8: 1.65 0.76 0.00 0.43 0.09
-5.6: 1.42 0.65 0.00 0.38 0.06
-5.4: 0.80 0.36 0.00 0.17 0.06
-5.2: 0.50 0.24 0.00 0.07 0.06
-5.0: 0.51 0.26 0.00 0.04 0.06
-4.8: 0.62 0.34 0.00 0.03 0.06
-4.6: 0.63 0.36 0.00 0.02 0.06
-4.4: 0.61 0.34 0.00 0.02 0.06
-4.2: 0.88 0.53 0.01 0.02 0.05
-4.0: 0.99 0.61 0.01 0.01 0.05
-3.8: 0.72 0.46 0.00 0.01 0.03
-3.6: 0.34 0.21 0.00 0.00 0.02
-3.4: 0.52 0.26 0.00 0.00 0.12
-3.2: 0.75 0.37 0.00 0.01 0.17
-3.0: 0.90 0.50 0.00 0.01 0.17
-2.8: 1.12 0.72 0.01 0.01 0.11
-2.6: 0.89 0.61 0.00 0.00 0.06
-2.4: 0.30 0.17 0.00 0.00 0.06
-2.2: 0.40 0.08 0.00 0.00 0.24
-2.0: 0.56 0.09 0.00 0.00 0.36
-1.8: 0.73 0.13 0.00 0.01 0.48
-1.6: 0.47 0.12 0.00 0.01 0.25
-1.4: 0.35 0.10 0.00 0.01 0.18
-1.2: 0.13 0.03 0.00 0.00 0.07
-1.0: 0.36 0.07 0.00 0.01 0.22
-0.8: 0.22 0.05 0.00 0.00 0.13
-0.6: 0.15 0.03 0.00 0.00 0.09
-0.4: 0.24 0.05 0.00 0.00 0.15
-0.2: 0.04 0.01 0.00 0.00 0.03
0.0: 0.06 0.01 0.00 0.00 0.04
0.2: 0.01 0.00 0.00 0.00 0.01
0.4: 0.02 0.00 0.00 0.01 0.00
0.6: 0.34 0.08 0.00 0.16 0.05
0.8: 0.27 0.07 0.00 0.14 0.03
1.0: 0.79 0.19 0.00 0.47 0.01
1.2: 0.73 0.18 0.00 0.43 0.01
1.4: 0.09 0.02 0.00 0.04 0.01
1.6: 0.31 0.09 0.00 0.04 0.13
1.8: 0.57 0.17 0.00 0.09 0.22
2.0: 0.21 0.07 0.00 0.03 0.08
2.2: 0.04 0.01 0.00 0.02 0.00
2.4: 0.35 0.08 0.00 0.17 0.01
2.6: 0.57 0.14 0.00 0.28 0.01
2.8: 1.03 0.27 0.01 0.51 0.01
3.0: 0.83 0.23 0.01 0.40 0.02
3.2: 0.49 0.14 0.00 0.21 0.03
3.4: 0.05 0.01 0.00 0.02 0.00
3.6: 0.06 0.01 0.00 0.00 0.01
3.8: 0.23 0.03 0.01 0.01 0.02
4.0: 0.22 0.03 0.01 0.01 0.02
4.2: 0.02 0.00 0.00 0.00 0.00
4.4: 0.01 0.00 0.00 0.00 0.00
4.6: 0.09 0.01 0.00 0.00 0.00
4.8: 0.14 0.01 0.01 0.00 0.00
5.0: 0.17 0.02 0.01 0.00 0.00
5.2: 0.13 0.01 0.01 0.00 0.00
5.4: 0.18 0.02 0.01 0.00 0.01
5.6: 0.28 0.03 0.03 0.00 0.01
5.8: 0.29 0.03 0.04 0.00 0.01
6.0: 0.23 0.02 0.04 0.00 0.01
6.2: 0.23 0.02 0.04 0.00 0.00
6.4: 0.28 0.03 0.06 0.00 0.00
6.6: 0.47 0.04 0.11 0.00 0.01
6.8: 0.47 0.04 0.12 0.01 0.01
7.0: 0.43 0.04 0.11 0.00 0.01

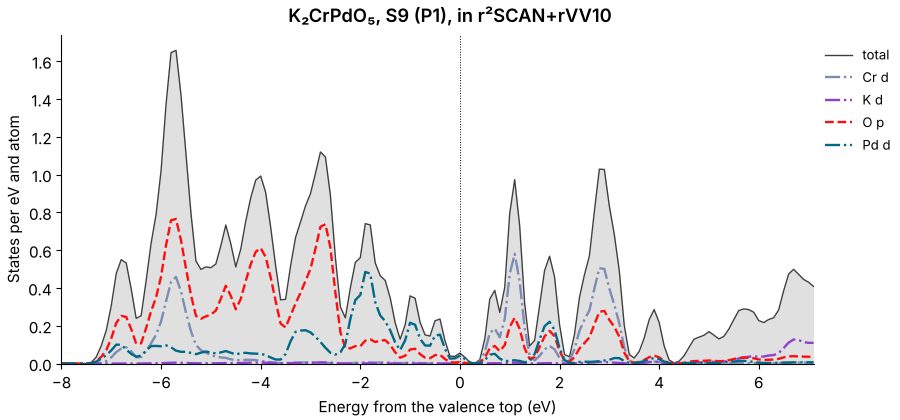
Density of states of S9, smeared by 0.1 eV. The gap on the k-mesh is 0.61 eV. The valence top has most weight on Pd d, and the conduction bottom on Cr d. No bands along a path were calculated for this cell of 36 atoms.
